# The electronic structure of Sc2SnI8, state by state

The nominal charges in Sc2SnI8 are Sc +3, Sn +2 and I -1. A search with a learned interatomic potential found its low states, of which a few were chosen to stand for the rest. The states were relaxed in DFT (VASP 6.6.1, r²SCAN+rVV10, PAW, a cutoff of 600 eV, no spin-orbit coupling and no U), keeping their symmetry. They were picked by the potential's energies, as the lowest states of the close polymorphs and of some unlike ones, with samples of the orderings, so some low states are left out. The relaxations used a coarser k-mesh than the final energies and bands. A structure is given by its space group, its conventional cell in Å and degrees, and one atom of each site, with its Wyckoff position and fractional coordinates. Wave vectors and meshes refer to the primitive cell that was calculated, which isn't always the one printed. An atom's neighbours are those within 1.2 times the distance of its nearest, with each distance scaled by the two atoms' covalent radii, and any within the sum of those radii.

F1-1, one ordering of polymorph F1, has 22 atoms in the cell that was calculated.
Its relaxation, from the learned potential's structure, with the volume in Å³/atom, the pressure in GPa, the largest force in eV/Å and the energy in meV/atom above the last step's:
38.187 +0.74 0.112 +2.27
38.956 +0.44 0.111 +0.95
39.310 -0.01 0.012 0.00
Relaxed:
P-1; a 7.393, b 8.035, c 16.878, α 78.2, β 77.5, γ 62.9
Sc 2i 0.250 0.559 0.441
Sc 2i 0.245 0.800 0.199
Sn 2i 0.744 0.930 0.075
I 2i 0.264 0.146 0.114
I 2i 0.807 0.768 0.475
I 2i 0.219 0.691 0.049
I 2i 0.278 0.894 0.349
I 2i 0.685 0.591 0.164
I 2i 0.804 0.014 0.229
I 2i 0.692 0.342 0.414
I 2i 0.781 0.536 0.710
Sc has 6 I at 2.88–2.91 Å; Sn has 6 I at 2.99–3.41 Å.
By those neighbours, the Sc polyhedra share edges with one another and form chains; the Sn polyhedra share edges with one another and form chains. All the bonds between cations and anions together form sheets.

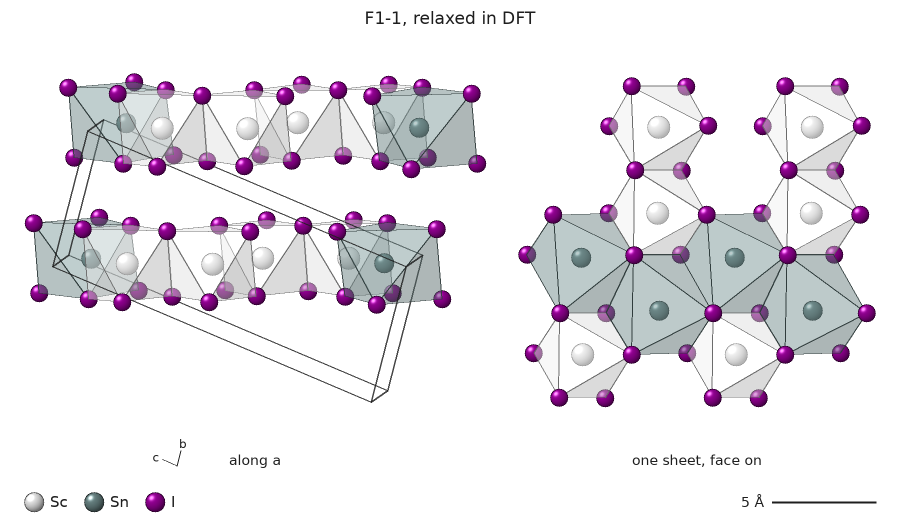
F1-1, relaxed in DFT, seen along a (left) and as one sheet, face on (right), with its conventional cell outlined. Polyhedra are drawn round Sc and Sn.

Volume 39.31 Å³/atom. Energy 0.0 meV/atom above DFT's lowest, where the learned potential had 0.0 above its own lowest of these.
On the final k-mesh, 4×3×2, the largest force is 0.029 eV/Å.
The gap is 1.91 eV, and the smallest direct one 1.94 eV.
The valence top lies at X, and is, by the weights at the k-mesh's own edge, 78% I p, 16% Sn s and 3% Sc d. Its inverse masses along x, y and z are -0.04, 0.32 and 2.14 per electron mass.
The conduction bottom lies at k = (0.500, 0.333, 0.000) in the calculated cell's axes, and is, by the weights at the k-mesh's own edge, 89% Sc d, 6% I p and 3% I d. Its inverse masses along x, y and z are 0.51, 0.13 and 0.11 per electron mass.
The relaxation and the bands in r²SCAN+rVV10 took 4152 s on 16 CPU cores (Intel(R) Xeon(R) Processor @ 2.80GHz).
In our DFT code, on that code's own k-mesh, r²SCAN without rVV10 gives a gap of 1.99 eV and the hybrid with 19.1% exact exchange 3.14 eV. That share is 1/ε∞, with ε∞ = 5.22 from r²SCAN's linear response for this state. Adding the shift gives 3.07 eV.
The bands nearest the valence top, in eV from it:
Γ: -0.84 -0.79 -0.73 -0.71 -0.69 -0.51 -0.31 -0.17 1.95 2.00 2.09 2.18 2.21 2.30 2.31 2.34
X: -0.88 -0.80 -0.77 -0.68 -0.68 -0.53 -0.28 0.00 1.94 2.00 2.07 2.21 2.24 2.30 2.30 2.35
Y: -1.08 -1.05 -0.98 -0.93 -0.86 -0.80 -0.44 -0.06 2.00 2.02 2.18 2.21 2.28 2.28 2.33 2.34
Z: -1.02 -0.97 -0.89 -0.86 -0.81 -0.80 -0.40 -0.40 1.92 1.93 2.06 2.11 2.24 2.28 2.31 2.36
R: -1.06 -1.02 -0.98 -0.92 -0.79 -0.76 -0.36 -0.29 1.94 1.96 2.09 2.12 2.21 2.25 2.31 2.36
T: -1.03 -1.02 -0.96 -0.94 -0.79 -0.72 -0.36 -0.30 1.94 1.94 2.10 2.16 2.25 2.26 2.27 2.31
U: -1.05 -0.99 -0.90 -0.89 -0.81 -0.75 -0.39 -0.35 1.92 1.93 2.05 2.13 2.23 2.29 2.29 2.33
V: -1.05 -1.00 -0.97 -0.89 -0.81 -0.78 -0.46 -0.14 2.05 2.06 2.15 2.17 2.20 2.25 2.31 2.41
0.1 of the way from Γ to X: -0.84 -0.79 -0.73 -0.72 -0.69 -0.51 -0.31 -0.17 1.95 2.00 2.09 2.18 2.21 2.30 2.31 2.34
0.2 of the way from Γ to X: -0.84 -0.80 -0.73 -0.72 -0.69 -0.51 -0.31 -0.15 1.95 2.00 2.08 2.19 2.21 2.30 2.31 2.34
0.3 of the way from Γ to X: -0.85 -0.81 -0.74 -0.72 -0.68 -0.52 -0.31 -0.12 1.94 2.01 2.07 2.20 2.21 2.30 2.31 2.34
0.4 of the way from Γ to X: -0.86 -0.82 -0.75 -0.71 -0.68 -0.52 -0.30 -0.10 1.94 2.01 2.06 2.21 2.21 2.30 2.31 2.34
0.5 of the way from Γ to X: -0.88 -0.82 -0.76 -0.70 -0.68 -0.52 -0.30 -0.07 1.94 2.01 2.06 2.21 2.22 2.30 2.31 2.34
0.6 of the way from Γ to X: -0.88 -0.81 -0.76 -0.70 -0.68 -0.53 -0.29 -0.05 1.94 2.01 2.06 2.21 2.22 2.30 2.31 2.34
0.7 of the way from Γ to X: -0.88 -0.81 -0.77 -0.69 -0.68 -0.53 -0.29 -0.03 1.94 2.01 2.06 2.21 2.23 2.30 2.31 2.34
0.8 of the way from Γ to X: -0.88 -0.81 -0.77 -0.69 -0.68 -0.53 -0.28 -0.01 1.94 2.00 2.06 2.21 2.23 2.30 2.30 2.35
0.9 of the way from Γ to X: -0.88 -0.80 -0.77 -0.68 -0.68 -0.53 -0.28 0.00 1.94 2.00 2.06 2.21 2.23 2.30 2.30 2.35
0.1 of the way from Y to Γ: -1.05 -1.04 -0.97 -0.93 -0.86 -0.80 -0.44 -0.06 1.99 2.02 2.17 2.21 2.28 2.29 2.32 2.34
0.2 of the way from Y to Γ: -1.03 -1.02 -0.94 -0.92 -0.84 -0.79 -0.44 -0.06 1.98 2.03 2.16 2.21 2.28 2.29 2.31 2.35
0.3 of the way from Y to Γ: -1.01 -1.00 -0.93 -0.88 -0.82 -0.78 -0.43 -0.05 1.97 2.04 2.15 2.21 2.28 2.28 2.30 2.35
0.4 of the way from Y to Γ: -1.00 -0.97 -0.91 -0.83 -0.80 -0.76 -0.42 -0.06 1.96 2.04 2.13 2.21 2.26 2.28 2.31 2.35
0.5 of the way from Y to Γ: -0.98 -0.94 -0.89 -0.81 -0.76 -0.74 -0.41 -0.06 1.95 2.05 2.11 2.20 2.24 2.28 2.31 2.35
0.6 of the way from Y to Γ: -0.93 -0.90 -0.86 -0.78 -0.73 -0.70 -0.40 -0.07 1.95 2.05 2.10 2.20 2.22 2.28 2.32 2.35
0.7 of the way from Y to Γ: -0.88 -0.86 -0.81 -0.76 -0.71 -0.65 -0.37 -0.10 1.94 2.04 2.09 2.20 2.21 2.29 2.32 2.35
0.8 of the way from Y to Γ: -0.86 -0.82 -0.75 -0.74 -0.70 -0.59 -0.35 -0.12 1.94 2.02 2.09 2.19 2.21 2.29 2.32 2.34
0.9 of the way from Y to Γ: -0.85 -0.80 -0.73 -0.72 -0.69 -0.53 -0.32 -0.15 1.95 2.00 2.09 2.18 2.21 2.30 2.32 2.34
0.1 of the way from Γ to Z: -0.85 -0.80 -0.73 -0.72 -0.70 -0.52 -0.32 -0.15 1.95 2.00 2.09 2.17 2.21 2.29 2.31 2.35
0.2 of the way from Γ to Z: -0.87 -0.82 -0.78 -0.75 -0.70 -0.54 -0.33 -0.10 1.95 2.00 2.10 2.16 2.23 2.28 2.30 2.36
0.3 of the way from Γ to Z: -0.90 -0.87 -0.84 -0.77 -0.71 -0.57 -0.35 -0.07 1.95 2.00 2.10 2.15 2.23 2.27 2.29 2.36
0.4 of the way from Γ to Z: -0.94 -0.92 -0.88 -0.79 -0.71 -0.60 -0.37 -0.06 1.95 1.99 2.10 2.13 2.24 2.28 2.28 2.35
0.5 of the way from Γ to Z: -0.98 -0.95 -0.91 -0.81 -0.72 -0.64 -0.39 -0.08 1.95 1.98 2.10 2.12 2.24 2.28 2.29 2.34
0.6 of the way from Γ to Z: -1.00 -0.97 -0.92 -0.84 -0.74 -0.68 -0.41 -0.13 1.94 1.96 2.09 2.11 2.23 2.29 2.31 2.33
0.7 of the way from Γ to Z: -0.99 -0.98 -0.92 -0.86 -0.76 -0.72 -0.43 -0.20 1.94 1.95 2.07 2.11 2.23 2.29 2.31 2.33
0.8 of the way from Γ to Z: -1.00 -0.96 -0.90 -0.89 -0.79 -0.75 -0.44 -0.28 1.93 1.94 2.06 2.11 2.24 2.29 2.31 2.35
0.9 of the way from Γ to Z: -1.02 -0.96 -0.91 -0.86 -0.82 -0.78 -0.43 -0.35 1.93 1.93 2.06 2.11 2.24 2.28 2.31 2.36
0.1 of the way from R to Γ: -1.05 -1.03 -0.96 -0.91 -0.78 -0.76 -0.35 -0.28 1.94 1.97 2.09 2.12 2.21 2.25 2.31 2.36
0.2 of the way from R to Γ: -1.05 -1.03 -0.93 -0.88 -0.78 -0.75 -0.34 -0.25 1.93 1.98 2.08 2.13 2.21 2.26 2.31 2.35
0.3 of the way from R to Γ: -1.05 -1.00 -0.89 -0.84 -0.76 -0.73 -0.32 -0.21 1.94 1.99 2.08 2.13 2.22 2.27 2.30 2.34
0.4 of the way from R to Γ: -1.02 -0.97 -0.86 -0.81 -0.75 -0.69 -0.30 -0.16 1.95 1.99 2.09 2.13 2.22 2.27 2.31 2.32
0.5 of the way from R to Γ: -0.99 -0.93 -0.83 -0.78 -0.73 -0.65 -0.29 -0.13 1.96 1.99 2.10 2.13 2.23 2.27 2.31 2.32
0.6 of the way from R to Γ: -0.94 -0.90 -0.81 -0.76 -0.72 -0.60 -0.28 -0.11 1.97 1.98 2.12 2.13 2.24 2.27 2.29 2.33
0.7 of the way from R to Γ: -0.89 -0.88 -0.79 -0.75 -0.72 -0.57 -0.29 -0.11 1.97 1.98 2.11 2.14 2.23 2.27 2.29 2.35
0.8 of the way from R to Γ: -0.86 -0.83 -0.77 -0.74 -0.71 -0.54 -0.30 -0.13 1.96 1.99 2.10 2.15 2.23 2.28 2.30 2.35
0.9 of the way from R to Γ: -0.85 -0.79 -0.73 -0.73 -0.70 -0.52 -0.30 -0.16 1.95 2.00 2.10 2.17 2.21 2.29 2.31 2.35
0.1 of the way from Γ to T: -0.85 -0.80 -0.73 -0.71 -0.71 -0.52 -0.30 -0.15 1.95 2.00 2.09 2.17 2.21 2.29 2.31 2.35
0.2 of the way from Γ to T: -0.86 -0.85 -0.75 -0.74 -0.71 -0.53 -0.29 -0.12 1.95 2.00 2.09 2.16 2.23 2.28 2.30 2.35
0.3 of the way from Γ to T: -0.89 -0.88 -0.78 -0.75 -0.72 -0.55 -0.28 -0.10 1.96 2.00 2.09 2.16 2.24 2.27 2.29 2.34
0.4 of the way from Γ to T: -0.92 -0.90 -0.82 -0.77 -0.74 -0.58 -0.28 -0.10 1.96 2.00 2.08 2.16 2.23 2.27 2.29 2.33
0.5 of the way from Γ to T: -0.94 -0.93 -0.85 -0.79 -0.75 -0.62 -0.28 -0.12 1.96 2.00 2.08 2.16 2.23 2.27 2.29 2.32
0.6 of the way from Γ to T: -0.97 -0.96 -0.89 -0.82 -0.76 -0.66 -0.29 -0.17 1.96 1.99 2.08 2.16 2.22 2.27 2.30 2.31
0.7 of the way from Γ to T: -1.01 -0.98 -0.93 -0.85 -0.77 -0.69 -0.31 -0.21 1.95 1.97 2.08 2.16 2.22 2.27 2.29 2.31
0.8 of the way from Γ to T: -1.05 -0.99 -0.97 -0.89 -0.78 -0.71 -0.34 -0.26 1.95 1.96 2.09 2.16 2.23 2.27 2.28 2.31
0.9 of the way from Γ to T: -1.04 -1.00 -0.98 -0.92 -0.79 -0.72 -0.36 -0.29 1.94 1.95 2.10 2.16 2.24 2.27 2.28 2.31
0.1 of the way from U to Γ: -1.04 -0.99 -0.92 -0.86 -0.82 -0.74 -0.40 -0.31 1.92 1.94 2.05 2.13 2.23 2.29 2.29 2.33
0.2 of the way from U to Γ: -1.03 -0.99 -0.93 -0.86 -0.81 -0.73 -0.41 -0.24 1.92 1.95 2.05 2.13 2.23 2.29 2.29 2.33
0.3 of the way from U to Γ: -1.03 -0.97 -0.92 -0.87 -0.79 -0.71 -0.40 -0.17 1.93 1.97 2.05 2.13 2.23 2.28 2.30 2.34
0.4 of the way from U to Γ: -1.00 -0.96 -0.91 -0.86 -0.76 -0.67 -0.39 -0.10 1.93 1.99 2.06 2.13 2.23 2.27 2.31 2.34
0.5 of the way from U to Γ: -0.97 -0.94 -0.90 -0.84 -0.74 -0.63 -0.37 -0.05 1.93 2.00 2.07 2.14 2.24 2.27 2.31 2.34
0.6 of the way from U to Γ: -0.95 -0.89 -0.88 -0.82 -0.72 -0.59 -0.36 -0.03 1.93 2.01 2.08 2.14 2.25 2.27 2.30 2.34
0.7 of the way from U to Γ: -0.91 -0.86 -0.84 -0.79 -0.71 -0.56 -0.35 -0.04 1.94 2.02 2.08 2.15 2.25 2.27 2.29 2.35
0.8 of the way from U to Γ: -0.87 -0.81 -0.81 -0.76 -0.70 -0.54 -0.34 -0.09 1.94 2.01 2.09 2.17 2.23 2.28 2.30 2.35
0.9 of the way from U to Γ: -0.85 -0.79 -0.74 -0.74 -0.70 -0.52 -0.32 -0.14 1.95 2.00 2.09 2.17 2.21 2.29 2.31 2.35
0.1 of the way from Γ to V: -0.85 -0.79 -0.73 -0.72 -0.69 -0.54 -0.32 -0.16 1.95 2.00 2.09 2.18 2.21 2.30 2.32 2.35
0.2 of the way from Γ to V: -0.86 -0.81 -0.74 -0.73 -0.70 -0.61 -0.34 -0.14 1.95 2.01 2.10 2.18 2.21 2.29 2.32 2.35
0.3 of the way from Γ to V: -0.89 -0.83 -0.77 -0.74 -0.72 -0.68 -0.36 -0.13 1.96 2.02 2.11 2.18 2.20 2.29 2.32 2.37
0.4 of the way from Γ to V: -0.95 -0.88 -0.82 -0.76 -0.73 -0.71 -0.39 -0.12 1.97 2.03 2.11 2.18 2.20 2.28 2.32 2.38
0.5 of the way from Γ to V: -0.98 -0.92 -0.85 -0.79 -0.74 -0.73 -0.41 -0.12 1.99 2.04 2.12 2.18 2.20 2.27 2.32 2.40
0.6 of the way from Γ to V: -0.99 -0.95 -0.87 -0.81 -0.75 -0.75 -0.43 -0.12 2.00 2.05 2.13 2.17 2.20 2.27 2.31 2.41
0.7 of the way from Γ to V: -1.01 -0.97 -0.90 -0.83 -0.77 -0.76 -0.45 -0.13 2.02 2.05 2.13 2.17 2.20 2.26 2.31 2.41
0.8 of the way from Γ to V: -1.02 -0.99 -0.94 -0.86 -0.79 -0.77 -0.46 -0.13 2.03 2.05 2.14 2.17 2.20 2.26 2.31 2.41
0.9 of the way from Γ to V: -1.04 -1.00 -0.96 -0.88 -0.80 -0.77 -0.46 -0.14 2.04 2.06 2.14 2.17 2.20 2.25 2.31 2.41
The density of states per eV and atom, smeared by 0.1 eV, against the energy in eV from the valence top. An orbital's share counts only what lies in the atoms' spheres. Energies with no states are left out. Columns: total, Sc d, Sn s, Sn p, I p, I d.
-6.8: 0.03 0.00 0.01 0.00 0.00 0.00
-6.6: 0.57 0.00 0.18 0.00 0.06 0.00
-6.4: 0.30 0.00 0.09 0.00 0.03 0.00
-4.0: 0.17 0.00 0.00 0.00 0.06 0.00
-3.8: 0.80 0.01 0.00 0.01 0.31 0.00
-3.6: 1.12 0.01 0.00 0.03 0.43 0.00
-3.4: 1.08 0.01 0.00 0.03 0.42 0.00
-3.2: 1.15 0.02 0.00 0.03 0.47 0.00
-3.0: 1.21 0.02 0.00 0.02 0.51 0.00
-2.8: 1.14 0.03 0.00 0.02 0.48 0.00
-2.6: 1.14 0.04 0.00 0.02 0.49 0.00
-2.4: 1.39 0.07 0.00 0.02 0.62 0.00
-2.2: 1.66 0.10 0.00 0.01 0.76 0.00
-2.0: 1.63 0.07 0.00 0.01 0.77 0.00
-1.8: 1.39 0.05 0.00 0.01 0.68 0.00
-1.6: 1.41 0.03 0.00 0.01 0.72 0.00
-1.4: 1.41 0.03 0.00 0.01 0.74 0.00
-1.2: 1.22 0.02 0.00 0.00 0.66 0.00
-1.0: 1.51 0.02 0.00 0.00 0.83 0.00
-0.8: 1.18 0.01 0.00 0.00 0.67 0.00
-0.6: 0.32 0.00 0.01 0.00 0.18 0.00
-0.4: 0.41 0.01 0.04 0.01 0.18 0.00
-0.2: 0.33 0.01 0.04 0.00 0.15 0.00
0.0: 0.14 0.00 0.02 0.00 0.07 0.00
0.2: 0.01 0.00 0.00 0.00 0.00 0.00
1.8: 0.19 0.11 0.00 0.00 0.01 0.00
2.0: 1.06 0.61 0.00 0.01 0.05 0.02
2.2: 1.63 0.98 0.00 0.01 0.07 0.02
2.4: 1.83 1.16 0.00 0.01 0.08 0.02
2.6: 0.70 0.46 0.00 0.00 0.03 0.01
2.8: 0.03 0.02 0.00 0.00 0.00 0.00
3.0: 0.37 0.13 0.00 0.05 0.03 0.01
3.2: 1.19 0.51 0.00 0.11 0.12 0.03
3.4: 1.92 0.91 0.00 0.14 0.21 0.04
3.6: 1.42 0.49 0.00 0.20 0.20 0.04
3.8: 0.92 0.17 0.00 0.22 0.15 0.03
4.0: 0.48 0.05 0.00 0.14 0.08 0.02
4.2: 0.05 0.00 0.00 0.02 0.01 0.00
5.2: 0.01 0.00 0.00 0.00 0.00 0.00
5.4: 0.09 0.00 0.00 0.00 0.00 0.01
5.6: 0.48 0.01 0.00 0.00 0.02 0.04
5.8: 0.56 0.01 0.00 0.00 0.03 0.05
6.0: 0.68 0.02 0.00 0.01 0.03 0.06
6.2: 0.79 0.02 0.00 0.01 0.04 0.07
6.4: 0.89 0.02 0.00 0.01 0.05 0.08
6.6: 0.92 0.02 0.00 0.01 0.05 0.09
6.8: 1.02 0.03 0.00 0.01 0.06 0.10
7.0: 1.00 0.03 0.00 0.01 0.06 0.10
7.2: 0.98 0.03 0.00 0.01 0.06 0.11
7.4: 0.95 0.03 0.00 0.01 0.06 0.11
7.6: 0.90 0.03 0.00 0.01 0.06 0.11

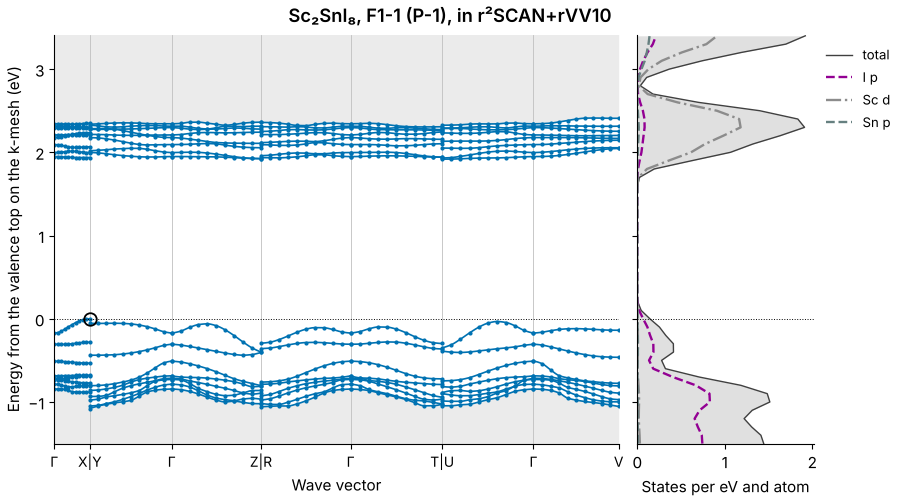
Bands and density of states of F1-1, in its cell of 22 atoms. The gap is 1.91 eV and indirect. The valence top lies at X with most weight on I p, and the conduction bottom at k = (0.50, 0.33, 0.00) in the calculated cell's axes with most on Sc d. Dots are calculated levels and lines join them in order of energy; only 16 bands round the valence top were kept, and any others lie in the grey areas. A ring marks the valence top.

F1-3, an ordering of polymorph F1, has 44 atoms in the cell that was calculated.
Its relaxation, from the learned potential's structure, with the volume in Å³/atom, the pressure in GPa, the largest force in eV/Å and the energy in meV/atom above the last step's:
38.263 +0.77 0.123 +2.22
39.033 +0.42 0.121 +0.94
39.257 +0.02 0.015 0.00
Relaxed:
P1; a 8.034, b 13.230, c 16.846, α 75.7, β 88.7, γ 84.5
Sc 0.842 0.598 0.558
Sc 0.717 0.474 0.801
Sc 0.156 0.406 0.438
Sc 0.277 0.525 0.194
Sc 0.414 0.658 0.931
Sc 0.341 0.097 0.558
Sc 0.653 0.905 0.442
Sc 0.783 0.023 0.202
Sn 0.908 0.162 0.925
Sn 0.095 0.846 0.071
Sn 0.225 0.977 0.803
Sn 0.597 0.326 0.075
I 0.084 0.757 0.904
I 0.015 0.217 0.521
I 0.744 0.539 0.957
I 0.684 0.417 0.650
I 0.043 0.365 0.835
I 0.388 0.591 0.784
I 0.251 0.469 0.035
I 0.173 0.485 0.582
I 0.825 0.520 0.413
I 0.956 0.640 0.162
I 0.980 0.787 0.474
I 0.606 0.414 0.222
I 0.311 0.590 0.343
I 0.124 0.346 0.284
I 0.871 0.657 0.712
I 0.945 0.207 0.117
I 0.552 0.294 0.884
I 0.516 0.714 0.526
I 0.264 0.054 0.969
I 0.188 0.915 0.642
I 0.572 0.835 0.858
I 0.868 0.087 0.776
I 0.739 0.957 0.051
I 0.673 0.984 0.585
I 0.328 0.019 0.411
I 0.453 0.134 0.172
I 0.479 0.289 0.467
I 0.111 0.911 0.230
I 0.813 0.086 0.351
I 0.628 0.840 0.290
I 0.376 0.169 0.702
I 0.448 0.705 0.096
Sc has 6 I at 2.77–3.07 Å; Sn has 6 I at 2.95–3.45 Å.
By those neighbours, the Sc polyhedra share edges with one another and form sheets; the Sn polyhedra share edges with one another and form isolated groups. All the bonds between cations and anions together form sheets.

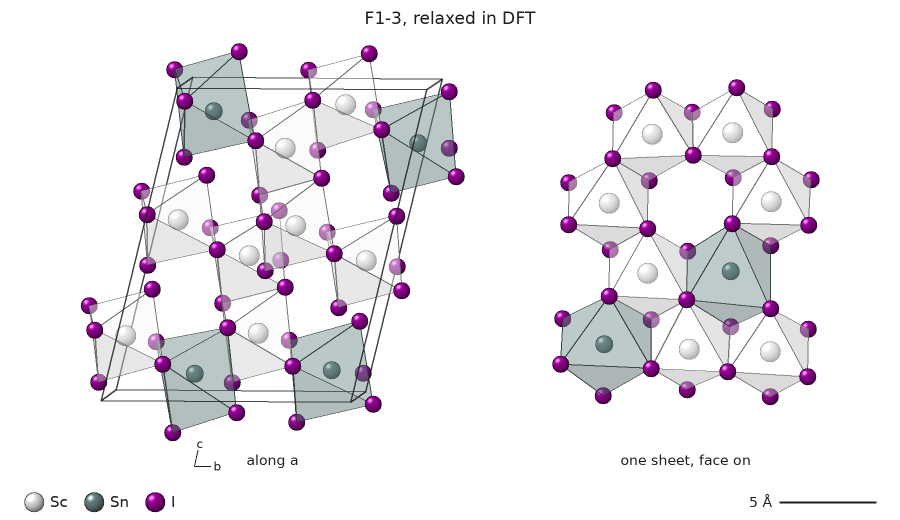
F1-3, relaxed in DFT, seen along a (left) and as one sheet, face on (right), with its conventional cell outlined. Polyhedra are drawn round Sc and Sn.

Volume 39.26 Å³/atom. Energy +7.9 meV/atom above DFT's lowest, where the learned potential had +8.8 above its own lowest of these.
On the final k-mesh, 3×2×2, the largest force is 0.021 eV/Å.
The gap is 1.69 eV, and the smallest direct one 1.73 eV.
The valence top lies at k = (0.000, 0.500, 0.500) in the calculated cell's axes, and is, by the weights at the k-mesh's own edge, 73% I p, 20% Sn s and 4% Sc d. Its inverse masses along x, y and z are 0.55, 0.20 and 0.60 per electron mass.
The conduction bottom lies at k = (0.000, 0.000, 0.000) in the calculated cell's axes, and is, by the weights at the k-mesh's own edge, 90% Sc d, 6% I p and 3% I d. Its inverse masses along x, y and z are 0.16, 0.27 and 0.39 per electron mass.
The relaxation and the bands in r²SCAN+rVV10 took 19044 s on 16 CPU cores (Intel(R) Xeon(R) Processor).
In our DFT code, on that code's own k-mesh, r²SCAN without rVV10 gives a gap of 1.73 eV and the hybrid with 19.1% exact exchange 2.85 eV. That share is 1/ε∞, with ε∞ = 5.22 from r²SCAN's linear response for F1-1, since this one's own ε∞ wasn't calculated. Adding the shift gives 2.81 eV.
The density of states per eV and atom, smeared by 0.1 eV, against the energy in eV from the valence top. An orbital's share counts only what lies in the atoms' spheres. Energies with no states are left out. Columns: total, Sc d, Sn s, Sn p, I p.
-7.0: 0.02 0.00 0.01 0.00 0.00
-6.8: 0.35 0.00 0.11 0.00 0.04
-6.6: 0.34 0.00 0.11 0.00 0.03
-6.4: 0.19 0.00 0.06 0.00 0.02
-6.2: 0.01 0.00 0.00 0.00 0.00
-4.2: 0.18 0.00 0.00 0.00 0.07
-4.0: 0.75 0.01 0.00 0.01 0.29
-3.8: 1.04 0.01 0.00 0.02 0.40
-3.6: 0.99 0.01 0.00 0.03 0.39
-3.4: 1.09 0.02 0.00 0.02 0.44
-3.2: 1.17 0.02 0.00 0.02 0.49
-3.0: 1.12 0.03 0.00 0.02 0.48
-2.8: 1.19 0.04 0.00 0.02 0.51
-2.6: 1.36 0.06 0.00 0.02 0.60
-2.4: 1.63 0.09 0.00 0.02 0.74
-2.2: 1.55 0.07 0.00 0.02 0.73
-2.0: 1.46 0.05 0.00 0.01 0.71
-1.8: 1.33 0.03 0.00 0.01 0.67
-1.6: 1.41 0.03 0.00 0.01 0.73
-1.4: 1.30 0.02 0.00 0.01 0.69
-1.2: 1.33 0.02 0.00 0.00 0.72
-1.0: 1.37 0.02 0.00 0.00 0.77
-0.8: 0.58 0.01 0.00 0.00 0.33
-0.6: 0.25 0.00 0.02 0.00 0.12
-0.4: 0.29 0.01 0.03 0.00 0.13
-0.2: 0.27 0.01 0.03 0.00 0.12
0.0: 0.14 0.00 0.02 0.00 0.06
0.2: 0.01 0.00 0.00 0.00 0.00
1.6: 0.17 0.10 0.00 0.00 0.01
1.8: 0.98 0.56 0.00 0.00 0.04
2.0: 1.54 0.92 0.00 0.01 0.07
2.2: 1.69 1.06 0.00 0.01 0.08
2.4: 0.99 0.65 0.00 0.00 0.04
2.6: 0.10 0.06 0.00 0.00 0.01
2.8: 0.36 0.15 0.00 0.03 0.03
3.0: 1.02 0.46 0.00 0.08 0.10
3.2: 1.60 0.79 0.00 0.10 0.17
3.4: 1.37 0.57 0.00 0.15 0.17
3.6: 0.96 0.18 0.00 0.22 0.14

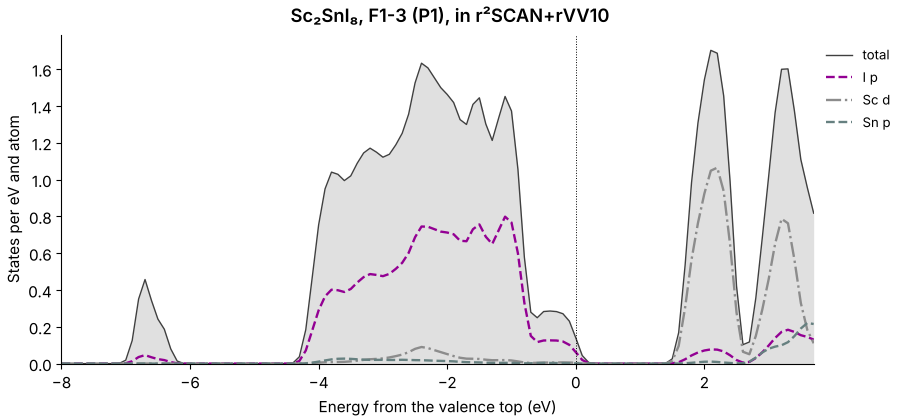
Density of states of F1-3, smeared by 0.1 eV. The gap on the k-mesh is 1.69 eV. The valence top has most weight on I p, and the conduction bottom on Sc d. No bands along a path were calculated for this cell of 44 atoms.

F1-SQS, a special quasirandom structure of polymorph F1, has 44 atoms in the cell that was calculated.
Relaxed:
P1; a 8.079, b 13.091, c 17.060, α 76.7, β 88.8, γ 84.3
Sc 0.913 0.158 0.937
Sc 0.850 0.599 0.553
Sc 0.149 0.407 0.436
Sc 0.091 0.838 0.071
Sc 0.278 0.529 0.197
Sc 0.221 0.975 0.807
Sc 0.593 0.341 0.071
Sc 0.776 0.026 0.199
Sn 0.719 0.471 0.788
Sn 0.407 0.654 0.919
Sn 0.339 0.100 0.555
Sn 0.661 0.908 0.447
I 0.054 0.787 0.912
I 0.988 0.232 0.508
I 0.747 0.520 0.980
I 0.701 0.404 0.637
I 0.069 0.330 0.863
I 0.366 0.584 0.770
I 0.262 0.446 0.045
I 0.177 0.477 0.581
I 0.830 0.533 0.403
I 0.954 0.651 0.151
I 0.011 0.776 0.478
I 0.611 0.419 0.214
I 0.308 0.597 0.338
I 0.121 0.353 0.276
I 0.876 0.660 0.708
I 0.927 0.219 0.096
I 0.576 0.258 0.924
I 0.522 0.701 0.529
I 0.236 0.029 0.975
I 0.172 0.902 0.673
I 0.543 0.858 0.846
I 0.879 0.083 0.797
I 0.765 0.962 0.037
I 0.688 0.985 0.597
I 0.307 0.022 0.406
I 0.458 0.151 0.156
I 0.476 0.303 0.457
I 0.115 0.919 0.210
I 0.822 0.107 0.329
I 0.632 0.847 0.269
I 0.362 0.156 0.738
I 0.416 0.725 0.100
Sc has 6 I at 2.72–3.12 Å; Sn has 6 I at 2.91–3.49 Å.
By those neighbours, the Sc polyhedra share edges with one another and form chains; the Sn polyhedra share edges with one another and form isolated groups. All the bonds between cations and anions together form sheets.
Volume 39.70 Å³/atom. Energy +32.8 meV/atom above DFT's lowest, where the learned potential had +35.8 above its own lowest of these.
On the final k-mesh, 3×2×2, the largest force is 0.022 eV/Å.
The gap is 1.03 eV, and direct.
The valence top lies at k = (0.000, 0.000, 0.500) in the calculated cell's axes, and is, by the weights at the k-mesh's own edge, 70% I p, 20% Sn s and 6% Sc d. Its inverse masses along x, y and z are 0.32, 0.05 and 0.25 per electron mass.
The conduction bottom lies at k = (0.000, 0.000, 0.500) in the calculated cell's axes, and is, by the weights at the k-mesh's own edge, 89% Sc d, 6% I p and 3% I d. Its inverse masses along x, y and z are 0.24, 0.44 and 0.03 per electron mass.
The relaxation and the bands in r²SCAN+rVV10 took 14319 s on 16 CPU cores (Intel(R) Xeon(R) Processor @ 2.80GHz).
In our DFT code, on that code's own k-mesh, r²SCAN without rVV10 gives a gap of 1.03 eV and the hybrid with 19.1% exact exchange 2.08 eV. That share is 1/ε∞, with ε∞ = 5.22 from r²SCAN's linear response for F1-1. Adding the shift gives 2.08 eV.

F2-1, one ordering of polymorph F2, has 44 atoms in the cell that was calculated.
Its relaxation, from the learned potential's structure, with the volume in Å³/atom, the pressure in GPa, the largest force in eV/Å and the energy in meV/atom above the last step's:
38.347 +0.72 0.116 +2.11
39.118 +0.41 0.111 +0.95
39.376 +0.01 0.027 0.00
Relaxed:
P-1; a 7.373, b 14.558, c 17.154, α 72.8, β 89.9, γ 80.4
Sc 2i 0.249 0.997 0.801
Sc 2i 0.246 0.497 0.801
Sc 2i 0.750 0.501 0.441
Sc 2i 0.750 0.000 0.441
Sn 2i 0.253 0.503 0.074
Sn 2i 0.251 0.001 0.075
I 2i 0.357 0.126 0.886
I 2i 0.050 0.627 0.885
I 2i 0.859 0.131 0.048
I 2i 0.565 0.632 0.048
I 2i 0.469 0.379 0.475
I 2i 0.113 0.880 0.473
I 2i 0.966 0.379 0.585
I 2i 0.612 0.877 0.585
I 2i 0.137 0.877 0.710
I 2i 0.441 0.377 0.711
I 2i 0.528 0.618 0.774
I 2i 0.889 0.120 0.772
I 2i 0.036 0.624 0.167
I 2i 0.389 0.124 0.166
I 2i 0.636 0.881 0.349
I 2i 0.944 0.380 0.349
Sc has 6 I at 2.88–2.91 Å; Sn has 6 I at 2.99–3.42 Å.
By those neighbours, the Sc polyhedra share edges with one another and form chains; the Sn polyhedra share edges with one another and form chains. All the bonds between cations and anions together form sheets.

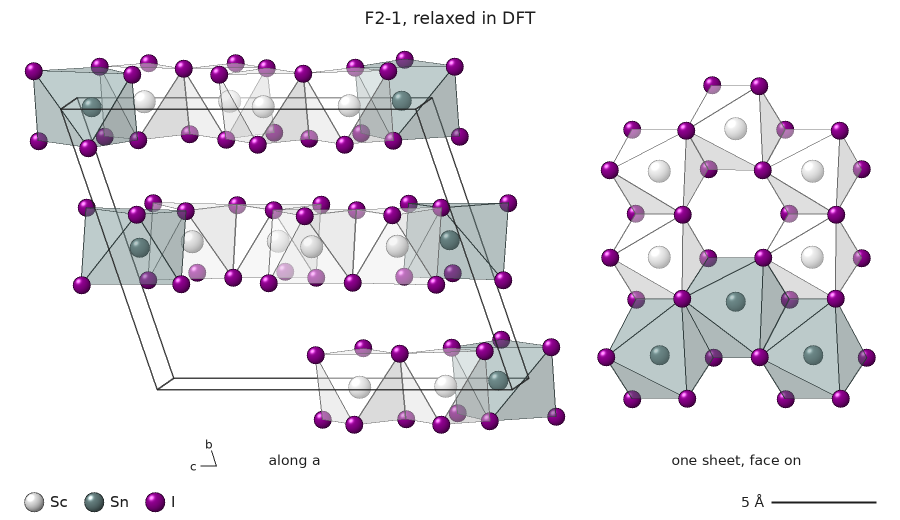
F2-1, relaxed in DFT, seen along a (left) and as one sheet, face on (right), with its conventional cell outlined. Polyhedra are drawn round Sc and Sn.

Volume 39.38 Å³/atom. Energy +1.7 meV/atom above DFT's lowest, where the learned potential had +1.4 above its own lowest of these.
On the final k-mesh, 3×2×2, the largest force is 0.047 eV/Å.
The gap is 1.90 eV, and the smallest direct one 1.91 eV.
The valence top lies at k = (0.000, 0.000, 0.500) in the calculated cell's axes, and is, by the weights at the k-mesh's own edge, 78% I p, 16% Sn s and 3% Sc d. Its inverse masses along x, y and z are 0.32, 0.33 and 2.02 per electron mass.
The conduction bottom lies at k = (0.333, 0.500, 0.500) in the calculated cell's axes, and is, by the weights at the k-mesh's own edge, 90% Sc d, 6% I p and 3% I d. Its inverse masses along x, y and z are 0.12, 0.10 and 0.06 per electron mass.
The relaxation and the bands in r²SCAN+rVV10 took 3446 s on 16 CPU cores (AMD EPYC).
In our DFT code, on that code's own k-mesh, r²SCAN without rVV10 gives a gap of 2.04 eV and the hybrid with 19.1% exact exchange 3.17 eV. That share is 1/ε∞, with ε∞ = 5.22 from r²SCAN's linear response for F1-1, since this one's own ε∞ wasn't calculated. Adding the shift gives 3.03 eV.
The density of states per eV and atom, smeared by 0.1 eV, against the energy in eV from the valence top. An orbital's share counts only what lies in the atoms' spheres. Energies with no states are left out. Columns: total, Sc d, Sn s, Sn p, I p.
-6.8: 0.05 0.00 0.02 0.00 0.01
-6.6: 0.63 0.00 0.20 0.00 0.06
-6.4: 0.23 0.00 0.07 0.00 0.02
-4.0: 0.24 0.00 0.00 0.00 0.09
-3.8: 0.84 0.01 0.00 0.01 0.32
-3.6: 1.08 0.01 0.00 0.03 0.41
-3.4: 1.19 0.01 0.00 0.03 0.47
-3.2: 1.22 0.02 0.00 0.02 0.50
-3.0: 1.06 0.02 0.00 0.02 0.45
-2.8: 1.11 0.03 0.00 0.02 0.47
-2.6: 1.22 0.04 0.00 0.02 0.53
-2.4: 1.38 0.08 0.00 0.02 0.62
-2.2: 1.63 0.09 0.00 0.01 0.75
-2.0: 1.67 0.07 0.00 0.02 0.80
-1.8: 1.48 0.04 0.00 0.01 0.73
-1.6: 1.46 0.03 0.00 0.01 0.74
-1.4: 1.39 0.02 0.00 0.01 0.73
-1.2: 1.10 0.02 0.00 0.00 0.59
-1.0: 1.40 0.02 0.00 0.00 0.77
-0.8: 1.14 0.01 0.00 0.00 0.65
-0.6: 0.32 0.00 0.01 0.00 0.18
-0.4: 0.42 0.01 0.04 0.01 0.19
-0.2: 0.36 0.01 0.04 0.00 0.16
0.0: 0.10 0.00 0.01 0.00 0.05
1.8: 0.30 0.17 0.00 0.00 0.01
2.0: 1.16 0.67 0.00 0.01 0.05
2.2: 1.67 1.01 0.00 0.01 0.07
2.4: 1.73 1.11 0.00 0.01 0.08
2.6: 0.56 0.37 0.00 0.00 0.03
2.8: 0.03 0.01 0.00 0.00 0.00
3.0: 0.46 0.17 0.00 0.06 0.04
3.2: 1.35 0.60 0.00 0.11 0.13
3.4: 1.81 0.84 0.00 0.14 0.20
3.6: 1.34 0.45 0.00 0.20 0.19

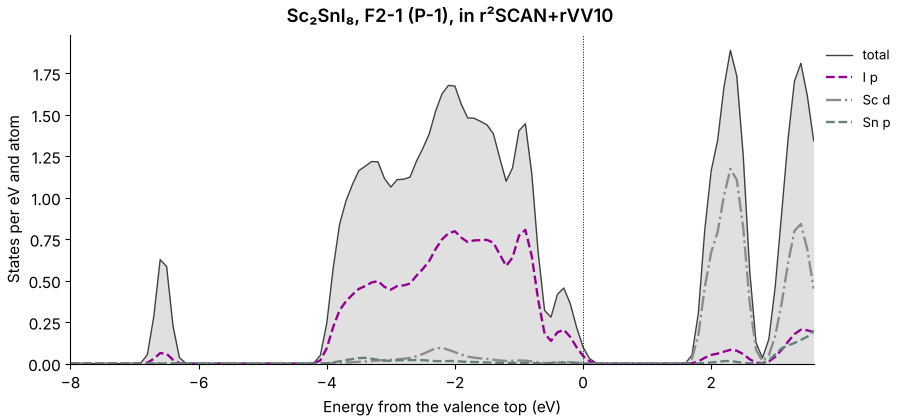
Density of states of F2-1, smeared by 0.1 eV. The gap on the k-mesh is 1.90 eV. The valence top has most weight on I p, and the conduction bottom on Sc d. No bands along a path were calculated for this cell of 44 atoms.

F2-6, an ordering of polymorph F2, has 44 atoms in the cell that was calculated.
Its relaxation, from the learned potential's structure, with the volume in Å³/atom, the pressure in GPa, the largest force in eV/Å and the energy in meV/atom above the last step's:
38.493 +0.72 0.124 +2.12
39.268 +0.43 0.123 +0.94
39.557 -0.01 0.014 0.00
Relaxed:
P1; a 7.411, b 14.571, c 17.135, α 107.0, β 90.0, γ 100.0
Sc 0.743 0.501 0.199
Sc 0.253 0.500 0.801
Sc 0.251 0.003 0.803
Sc 0.252 0.500 0.559
Sc 0.252 0.000 0.562
Sc 0.250 0.998 0.067
Sc 0.751 0.000 0.444
Sc 0.752 0.498 0.441
Sn 0.750 0.996 0.198
Sn 0.751 0.500 0.925
Sn 0.751 0.001 0.926
Sn 0.245 0.506 0.076
I 0.602 0.125 0.095
I 0.933 0.632 0.115
I 0.147 0.124 0.963
I 0.451 0.631 0.949
I 0.532 0.378 0.526
I 0.889 0.882 0.533
I 0.035 0.379 0.414
I 0.387 0.877 0.420
I 0.865 0.874 0.299
I 0.558 0.376 0.289
I 0.462 0.621 0.231
I 0.139 0.126 0.208
I 0.974 0.621 0.833
I 0.606 0.128 0.837
I 0.367 0.880 0.657
I 0.059 0.378 0.651
I 0.358 0.869 0.143
I 0.020 0.378 0.161
I 0.896 0.878 0.773
I 0.532 0.380 0.772
I 0.444 0.623 0.711
I 0.137 0.123 0.715
I 0.941 0.620 0.349
I 0.637 0.122 0.357
I 0.544 0.374 0.049
I 0.899 0.870 0.027
I 0.116 0.120 0.477
I 0.474 0.621 0.476
I 0.613 0.121 0.591
I 0.971 0.620 0.585
I 0.059 0.371 0.888
I 0.353 0.879 0.900
Sc has 6 I at 2.80–3.08 Å; Sn has 6 I at 2.99–3.41 Å.
By those neighbours, the Sc polyhedra share edges with one another and form chains; the Sn polyhedra share edges with one another and form isolated groups and chains. All the bonds between cations and anions together form sheets.

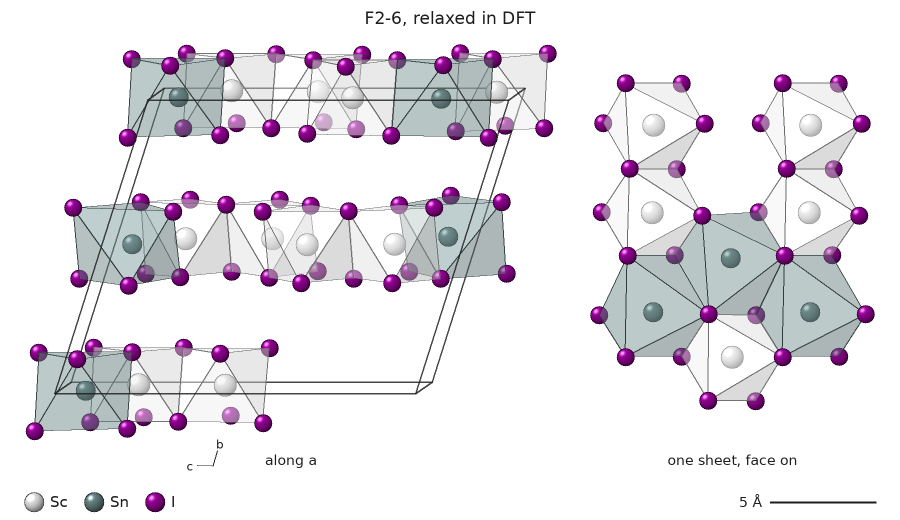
F2-6, relaxed in DFT, seen along a (left) and as one sheet, face on (right), with its conventional cell outlined. Polyhedra are drawn round Sc and Sn.

Volume 39.56 Å³/atom. Energy +7.0 meV/atom above DFT's lowest, where the learned potential had +7.5 above its own lowest of these.
On the final k-mesh, 3×2×2, the largest force is 0.032 eV/Å.
The gap is 1.74 eV, and direct.
The valence top lies at k = (0.000, 0.500, 0.000) in the calculated cell's axes, and is, by the weights at the k-mesh's own edge, 75% I p and 21% Sn s. Its inverse masses along x, y and z are 2.05, 0.29 and 0.91 per electron mass.
The conduction bottom lies at k = (0.000, 0.500, 0.000) in the calculated cell's axes, and is, by the weights at the k-mesh's own edge, 89% Sc d, 7% I p and 3% I d. Its inverse masses along x, y and z are 0.09, 0.05 and 0.64 per electron mass.
The relaxation and the bands in r²SCAN+rVV10 took 19036 s on 16 CPU cores (Intel(R) Xeon(R) Processor).
In our DFT code, on that code's own k-mesh, r²SCAN without rVV10 gives a gap of 1.74 eV and the hybrid with 19.1% exact exchange 2.86 eV. That share is 1/ε∞, with ε∞ = 5.22 from r²SCAN's linear response for F1-1, since this one's own ε∞ wasn't calculated. Adding the shift gives 2.86 eV.
The density of states per eV and atom, smeared by 0.1 eV, against the energy in eV from the valence top. An orbital's share counts only what lies in the atoms' spheres. Energies with no states are left out. Columns: total, Sc d, Sn s, Sn p, I p.
-7.0: 0.02 0.00 0.01 0.00 0.00
-6.8: 0.36 0.00 0.11 0.00 0.04
-6.6: 0.44 0.00 0.14 0.00 0.04
-6.4: 0.08 0.00 0.03 0.00 0.01
-4.2: 0.12 0.00 0.00 0.00 0.04
-4.0: 0.68 0.00 0.00 0.01 0.26
-3.8: 1.00 0.01 0.00 0.02 0.39
-3.6: 1.14 0.01 0.00 0.03 0.44
-3.4: 1.06 0.01 0.00 0.03 0.43
-3.2: 1.16 0.02 0.00 0.02 0.48
-3.0: 1.08 0.03 0.00 0.02 0.45
-2.8: 1.13 0.04 0.00 0.02 0.49
-2.6: 1.35 0.06 0.00 0.02 0.60
-2.4: 1.63 0.10 0.00 0.02 0.75
-2.2: 1.63 0.08 0.00 0.01 0.77
-2.0: 1.53 0.05 0.00 0.01 0.75
-1.8: 1.39 0.03 0.00 0.01 0.70
-1.6: 1.44 0.03 0.00 0.01 0.75
-1.4: 1.27 0.02 0.00 0.01 0.68
-1.2: 1.26 0.02 0.00 0.00 0.69
-1.0: 1.34 0.02 0.00 0.00 0.75
-0.8: 0.63 0.01 0.00 0.00 0.36
-0.6: 0.30 0.01 0.03 0.00 0.14
-0.4: 0.33 0.01 0.04 0.00 0.15
-0.2: 0.21 0.01 0.03 0.00 0.10
0.0: 0.12 0.00 0.02 0.00 0.06
0.2: 0.01 0.00 0.00 0.00 0.00
1.6: 0.10 0.06 0.00 0.00 0.00
1.8: 0.81 0.47 0.00 0.00 0.04
2.0: 1.54 0.92 0.00 0.01 0.07
2.2: 1.87 1.16 0.00 0.01 0.09
2.4: 1.05 0.68 0.00 0.00 0.05
2.6: 0.09 0.06 0.00 0.00 0.00
2.8: 0.29 0.13 0.00 0.02 0.02
3.0: 1.00 0.43 0.00 0.09 0.09
3.2: 1.62 0.78 0.00 0.11 0.17
3.4: 1.43 0.58 0.00 0.16 0.18
3.6: 0.96 0.21 0.00 0.20 0.15

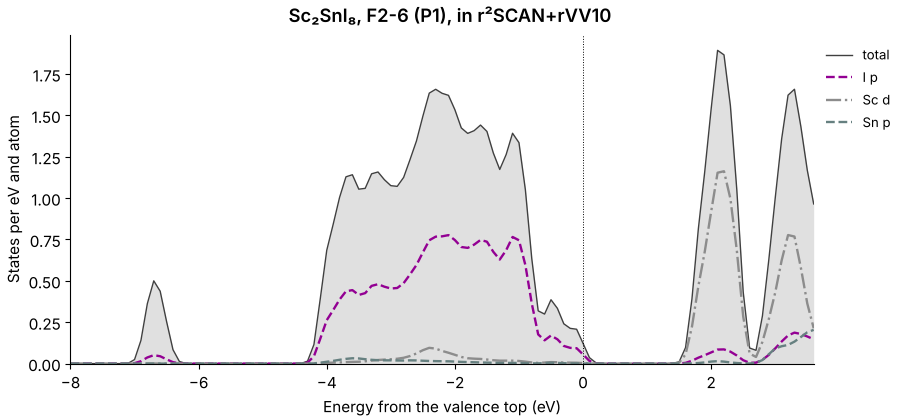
Density of states of F2-6, smeared by 0.1 eV. The gap on the k-mesh is 1.74 eV. The valence top has most weight on I p, and the conduction bottom on Sc d. No bands along a path were calculated for this cell of 44 atoms.

F3-1, one ordering of polymorph F3, has 22 atoms in the cell that was calculated.
Its relaxation, from the learned potential's structure, with the volume in Å³/atom, the pressure in GPa, the largest force in eV/Å and the energy in meV/atom above the last step's:
38.423 +0.74 0.113 +2.38
39.196 +0.46 0.106 +0.97
39.654 -0.01 0.009 0.00
Relaxed:
P-1; a 7.322, b 7.390, c 16.515, α 85.6, β 82.3, γ 80.7
Sc 2i 0.942 0.249 0.059
Sc 2i 0.706 0.243 0.302
Sn 2i 0.582 0.742 0.427
I 2i 0.365 0.128 0.385
I 2i 0.735 0.610 0.026
I 2i 0.814 0.347 0.453
I 2i 0.612 0.134 0.151
I 2i 0.915 0.882 0.333
I 2i 0.487 0.601 0.275
I 2i 0.161 0.889 0.085
I 2i 0.967 0.641 0.789
Sc has 6 I at 2.88–2.91 Å; Sn has 6 I at 2.99–3.41 Å.
By those neighbours, the Sc polyhedra share edges with one another and form chains; the Sn polyhedra share edges with one another and form chains. All the bonds between cations and anions together form sheets.

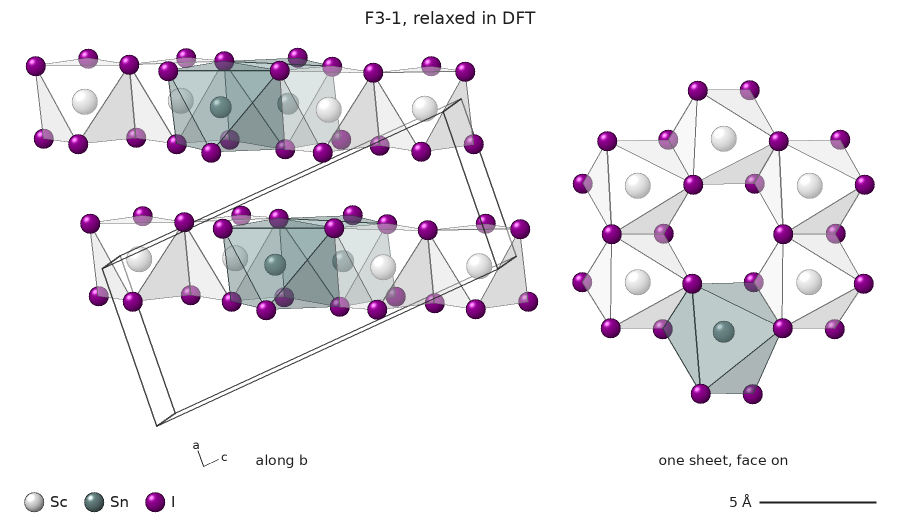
F3-1, relaxed in DFT, seen along b (left) and as one sheet, face on (right), with its conventional cell outlined. Polyhedra are drawn round Sc and Sn.

Volume 39.65 Å³/atom. Energy +2.4 meV/atom above DFT's lowest, where the learned potential had +1.5 above its own lowest of these.
On the final k-mesh, 3×3×2, the largest force is 0.025 eV/Å.
The gap is 1.87 eV, and the smallest direct one 1.99 eV.
The valence top lies at X, and is, by the weights at the k-mesh's own edge, 78% I p, 16% Sn s and 3% Sc d. Its inverse masses along x, y and z are 0.35, 0.14 and 1.87 per electron mass.
The conduction bottom lies at Y, and is, by the weights at the k-mesh's own edge, 89% Sc d, 7% I p and 3% I d. Its inverse masses along x, y and z are 0.26, 0.61 and 0.23 per electron mass.
The relaxation and the bands in r²SCAN+rVV10 took 2103 s on 16 CPU cores (Intel(R) Xeon(R) Processor).
In our DFT code, on that code's own k-mesh, r²SCAN without rVV10 gives a gap of 1.98 eV and the hybrid with 19.1% exact exchange 3.13 eV. That share is 1/ε∞, with ε∞ = 5.22 from r²SCAN's linear response for F1-1, since this one's own ε∞ wasn't calculated. Adding the shift gives 3.02 eV.
The bands nearest the valence top, in eV from it:
Γ: -0.93 -0.78 -0.74 -0.71 -0.68 -0.54 -0.32 -0.15 2.00 2.03 2.11 2.17 2.18 2.29 2.31 2.34
X: -1.01 -0.86 -0.79 -0.71 -0.67 -0.57 -0.30 0.00 1.99 2.00 2.12 2.20 2.24 2.27 2.31 2.35
Y: -1.05 -1.01 -0.94 -0.93 -0.76 -0.72 -0.37 -0.20 1.87 1.96 2.06 2.12 2.26 2.28 2.33 2.41
Z: -1.02 -0.93 -0.90 -0.89 -0.82 -0.79 -0.39 -0.07 1.93 1.97 2.08 2.19 2.27 2.27 2.28 2.30
R: -1.03 -0.97 -0.95 -0.89 -0.87 -0.82 -0.55 -0.43 1.89 1.94 2.04 2.10 2.19 2.22 2.23 2.34
T: -0.99 -0.99 -0.95 -0.91 -0.90 -0.83 -0.55 -0.42 1.90 1.94 2.03 2.12 2.17 2.23 2.23 2.31
U: -0.93 -0.91 -0.88 -0.83 -0.83 -0.78 -0.41 -0.16 1.94 2.00 2.10 2.15 2.19 2.23 2.29 2.35
V: -1.08 -1.04 -0.93 -0.93 -0.73 -0.60 -0.42 -0.19 1.88 1.96 2.08 2.14 2.22 2.29 2.31 2.33
0.5 of the way from Γ to X: -0.91 -0.90 -0.77 -0.70 -0.69 -0.55 -0.32 -0.06 1.99 2.04 2.10 2.19 2.22 2.28 2.31 2.33
0.5 of the way from Y to Γ: -1.02 -0.96 -0.87 -0.82 -0.75 -0.62 -0.34 -0.07 1.95 2.00 2.10 2.13 2.25 2.27 2.32 2.33
0.5 of the way from Γ to Z: -1.01 -0.93 -0.91 -0.81 -0.74 -0.72 -0.36 -0.08 1.96 2.02 2.10 2.19 2.20 2.27 2.30 2.35
0.5 of the way from R to Γ: -1.06 -0.98 -0.95 -0.89 -0.76 -0.74 -0.43 -0.17 1.93 1.95 2.10 2.12 2.21 2.27 2.28 2.32
0.5 of the way from Γ to T: -1.06 -0.96 -0.93 -0.91 -0.81 -0.73 -0.41 -0.15 1.93 1.98 2.07 2.15 2.22 2.24 2.27 2.33
0.5 of the way from U to Γ: -0.96 -0.95 -0.90 -0.78 -0.74 -0.71 -0.38 -0.13 1.98 2.02 2.10 2.16 2.19 2.26 2.30 2.38
0.5 of the way from Γ to V: -1.03 -0.94 -0.91 -0.82 -0.71 -0.59 -0.33 -0.07 1.97 1.99 2.08 2.16 2.23 2.28 2.31 2.34
The density of states per eV and atom, smeared by 0.1 eV, against the energy in eV from the valence top. An orbital's share counts only what lies in the atoms' spheres. Energies with no states are left out. Columns: total, Sc d, Sn s, Sn p, I p.
-6.8: 0.05 0.00 0.01 0.00 0.00
-6.6: 0.58 0.00 0.18 0.00 0.06
-6.4: 0.28 0.00 0.09 0.00 0.03
-4.0: 0.17 0.00 0.00 0.00 0.06
-3.8: 0.78 0.01 0.00 0.01 0.30
-3.6: 1.09 0.01 0.00 0.03 0.42
-3.4: 1.20 0.01 0.00 0.04 0.47
-3.2: 1.16 0.02 0.00 0.03 0.47
-3.0: 1.14 0.02 0.00 0.02 0.48
-2.8: 1.07 0.03 0.00 0.02 0.45
-2.6: 1.15 0.04 0.00 0.02 0.50
-2.4: 1.42 0.07 0.00 0.02 0.63
-2.2: 1.61 0.10 0.00 0.01 0.74
-2.0: 1.61 0.07 0.00 0.02 0.76
-1.8: 1.57 0.04 0.00 0.01 0.77
-1.6: 1.52 0.03 0.00 0.01 0.77
-1.4: 1.43 0.03 0.00 0.01 0.75
-1.2: 1.07 0.02 0.00 0.00 0.57
-1.0: 1.45 0.02 0.00 0.00 0.79
-0.8: 1.15 0.01 0.00 0.00 0.65
-0.6: 0.36 0.00 0.01 0.00 0.20
-0.4: 0.41 0.01 0.04 0.01 0.19
-0.2: 0.33 0.01 0.04 0.00 0.15
0.0: 0.13 0.00 0.01 0.00 0.06
1.8: 0.23 0.13 0.00 0.00 0.01
2.0: 1.11 0.64 0.00 0.01 0.05
2.2: 1.66 1.00 0.00 0.01 0.07
2.4: 1.80 1.15 0.00 0.01 0.08
2.6: 0.64 0.42 0.00 0.00 0.03
2.8: 0.03 0.01 0.00 0.00 0.00
3.0: 0.47 0.15 0.00 0.06 0.04
3.2: 1.29 0.56 0.00 0.11 0.12
3.4: 1.79 0.85 0.00 0.13 0.20
3.6: 1.37 0.48 0.00 0.19 0.19
3.8: 1.03 0.17 0.00 0.25 0.16
4.0: 0.37 0.04 0.00 0.11 0.06
4.2: 0.03 0.00 0.00 0.01 0.01
5.2: 0.03 0.00 0.00 0.00 0.00

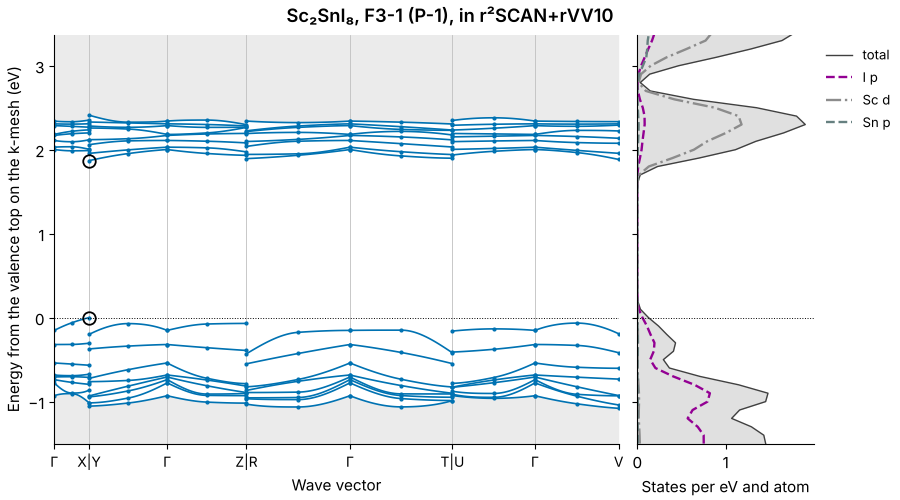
Bands and density of states of F3-1, in its cell of 22 atoms. The gap is 1.87 eV and indirect. The valence top lies at X with most weight on I p, and the conduction bottom at Y with most on Sc d. Dots are calculated levels and lines join them in order of energy; only 16 bands round the valence top were kept, and any others lie in the grey areas. Rings mark the band edges.

F3-3, an ordering of polymorph F3, has 22 atoms in the cell that was calculated.
Its relaxation, from the learned potential's structure, with the volume in Å³/atom, the pressure in GPa, the largest force in eV/Å and the energy in meV/atom above the last step's:
38.360 +0.76 0.147 +2.37
39.132 +0.46 0.145 +0.97
39.525 -0.01 0.013 0.00
Relaxed:
P1; a 7.277, b 7.336, c 16.677, α 82.7, β 85.7, γ 80.5
Sc 0.954 0.111 0.403
Sc 0.448 0.756 0.769
Sc 0.450 0.989 0.530
Sc 0.946 0.641 0.889
Sn 0.453 0.257 0.252
Sn 0.951 0.397 0.129
I 0.587 0.317 0.440
I 0.082 0.963 0.798
I 0.318 0.886 0.383
I 0.559 0.090 0.677
I 0.816 0.789 0.492
I 0.086 0.209 0.550
I 0.058 0.450 0.319
I 0.813 0.543 0.741
I 0.580 0.862 0.911
I 0.549 0.615 0.178
I 0.312 0.434 0.853
I 0.346 0.161 0.098
I 0.832 0.310 0.972
I 0.054 0.747 0.036
I 0.340 0.660 0.616
I 0.862 0.009 0.252
Sc has 6 I at 2.84–2.95 Å; Sn has 6 I at 2.93–3.49 Å.
By those neighbours, the Sc polyhedra share edges with one another and form chains; the Sn polyhedra share edges with one another and form chains. All the bonds between cations and anions together form sheets.

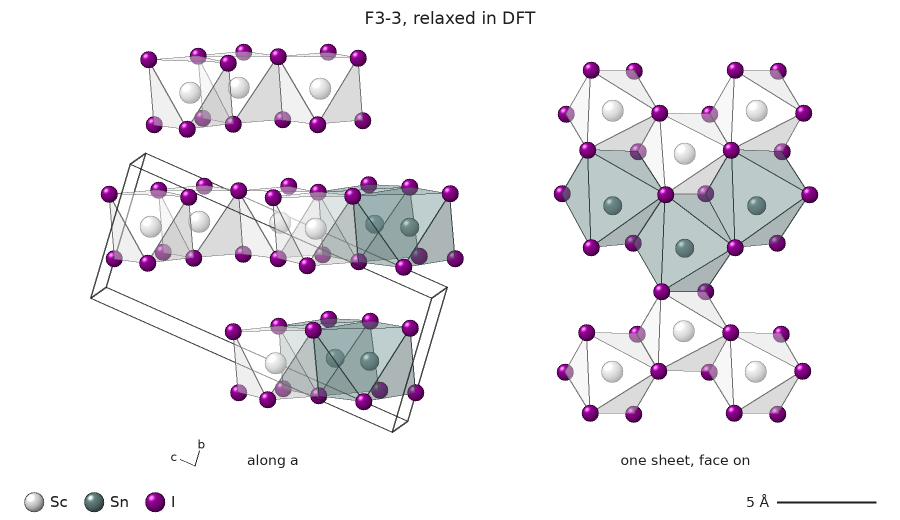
F3-3, relaxed in DFT, seen along a (left) and as one sheet, face on (right), with its conventional cell outlined. Polyhedra are drawn round Sc and Sn.

Volume 39.52 Å³/atom. Energy +10.2 meV/atom above DFT's lowest, where the learned potential had +9.7 above its own lowest of these.
On the final k-mesh, 3×3×2, the largest force is 0.018 eV/Å.
The gap is 1.63 eV, and the smallest direct one 1.69 eV.
The valence top lies at Y, and is, by the weights at the k-mesh's own edge, 77% I p, 16% Sn s and 3% Sc d. Its inverse masses along x, y and z are 1.03, -0.04 and 1.55 per electron mass.
The conduction bottom lies at X, and is, by the weights at the k-mesh's own edge, 87% Sc d, 8% I p and 4% I d. Its inverse masses along x, y and z are 0.78, 0.28 and 0.10 per electron mass.
The relaxation and the bands in r²SCAN+rVV10 took 1683 s on 16 CPU cores (AMD EPYC).
In our DFT code, on that code's own k-mesh, r²SCAN without rVV10 gives a gap of 1.69 eV and the hybrid with 19.1% exact exchange 2.79 eV. That share is 1/ε∞, with ε∞ = 5.22 from r²SCAN's linear response for F1-1, since this one's own ε∞ wasn't calculated. Adding the shift gives 2.73 eV.
The bands nearest the valence top, in eV from it:
Γ: -1.07 -0.97 -0.90 -0.81 -0.74 -0.69 -0.32 -0.11 1.76 1.81 1.91 1.93 2.01 2.05 2.14 2.15
X: -1.16 -1.14 -1.14 -0.94 -0.84 -0.78 -0.46 -0.22 1.63 1.70 1.80 1.89 2.04 2.08 2.13 2.18
Y: -1.08 -1.03 -0.94 -0.82 -0.78 -0.70 -0.29 0.00 1.75 1.79 1.91 1.96 2.02 2.04 2.09 2.14
Z: -1.16 -1.12 -1.04 -0.94 -0.88 -0.85 -0.46 -0.01 1.68 1.78 1.90 1.96 2.02 2.04 2.10 2.12
R: -1.22 -1.14 -1.08 -1.04 -0.96 -0.83 -0.65 -0.39 1.66 1.70 1.78 1.87 1.96 1.99 2.10 2.15
T: -1.12 -1.02 -1.00 -0.99 -0.90 -0.83 -0.51 -0.04 1.69 1.77 1.89 1.94 2.00 2.04 2.10 2.12
U: -1.17 -1.11 -1.06 -1.05 -1.01 -0.85 -0.64 -0.38 1.66 1.70 1.77 1.87 1.95 1.99 2.09 2.12
V: -1.17 -1.12 -1.06 -0.94 -0.84 -0.76 -0.45 -0.21 1.64 1.70 1.79 1.91 2.01 2.06 2.13 2.15
0.5 of the way from Γ to X: -1.13 -1.09 -0.99 -0.92 -0.85 -0.76 -0.38 -0.14 1.72 1.77 1.84 1.95 2.01 2.05 2.15 2.17
0.5 of the way from Y to Γ: -1.06 -0.99 -0.96 -0.82 -0.76 -0.69 -0.31 -0.05 1.76 1.80 1.91 1.94 2.02 2.04 2.12 2.14
0.5 of the way from Γ to Z: -1.16 -1.07 -1.04 -0.89 -0.83 -0.77 -0.41 -0.03 1.73 1.79 1.90 1.95 2.01 2.04 2.12 2.13
0.5 of the way from R to Γ: -1.18 -1.13 -1.05 -0.97 -0.91 -0.84 -0.46 -0.24 1.69 1.71 1.85 1.91 1.98 2.03 2.13 2.15
0.5 of the way from Γ to T: -1.11 -1.07 -0.98 -0.92 -0.82 -0.77 -0.45 -0.05 1.74 1.79 1.90 1.95 2.00 2.04 2.12 2.13
0.5 of the way from U to Γ: -1.17 -1.16 -1.04 -0.96 -0.91 -0.86 -0.44 -0.23 1.69 1.71 1.86 1.91 1.99 2.02 2.12 2.15
0.5 of the way from Γ to V: -1.14 -1.08 -1.01 -0.88 -0.84 -0.74 -0.37 -0.13 1.72 1.76 1.86 1.96 2.01 2.03 2.14 2.15
The density of states per eV and atom, smeared by 0.1 eV, against the energy in eV from the valence top. An orbital's share counts only what lies in the atoms' spheres. Energies with no states are left out. Columns: total, Sc d, Sn s, Sn p, I p.
-6.8: 0.05 0.00 0.02 0.00 0.00
-6.6: 0.55 0.00 0.18 0.00 0.05
-6.4: 0.31 0.00 0.10 0.00 0.03
-6.2: 0.01 0.00 0.00 0.00 0.00
-4.4: 0.02 0.00 0.00 0.00 0.01
-4.2: 0.32 0.00 0.00 0.00 0.12
-4.0: 0.59 0.00 0.00 0.00 0.23
-3.8: 0.89 0.01 0.00 0.02 0.35
-3.6: 1.14 0.01 0.00 0.02 0.45
-3.4: 1.20 0.02 0.00 0.03 0.48
-3.2: 1.12 0.03 0.00 0.02 0.46
-3.0: 1.02 0.03 0.00 0.02 0.43
-2.8: 1.20 0.04 0.00 0.03 0.51
-2.6: 1.39 0.07 0.00 0.02 0.61
-2.4: 1.55 0.09 0.00 0.02 0.71
-2.2: 1.56 0.06 0.00 0.02 0.73
-2.0: 1.44 0.04 0.00 0.02 0.70
-1.8: 1.49 0.04 0.00 0.01 0.75
-1.6: 1.46 0.03 0.00 0.01 0.76
-1.4: 1.19 0.02 0.00 0.00 0.63
-1.2: 1.30 0.02 0.00 0.00 0.71
-1.0: 1.19 0.01 0.00 0.00 0.66
-0.8: 0.76 0.01 0.00 0.00 0.43
-0.6: 0.22 0.00 0.01 0.00 0.11
-0.4: 0.40 0.01 0.04 0.01 0.17
-0.2: 0.24 0.01 0.03 0.01 0.10
0.0: 0.13 0.00 0.01 0.00 0.06
0.2: 0.01 0.00 0.00 0.00 0.00
1.4: 0.01 0.00 0.00 0.00 0.00
1.6: 0.39 0.22 0.00 0.00 0.02
1.8: 1.08 0.62 0.00 0.01 0.05
2.0: 1.46 0.89 0.00 0.01 0.07
2.2: 1.46 0.93 0.00 0.01 0.07
2.4: 0.95 0.63 0.00 0.00 0.04
2.6: 0.11 0.07 0.00 0.00 0.01
2.8: 0.43 0.17 0.00 0.04 0.04
3.0: 1.21 0.58 0.00 0.08 0.12
3.2: 1.46 0.71 0.00 0.09 0.16
3.4: 1.30 0.53 0.00 0.15 0.16
3.6: 0.96 0.18 0.00 0.22 0.14
3.8: 0.68 0.06 0.00 0.20 0.11
4.0: 0.30 0.02 0.00 0.09 0.05
4.2: 0.02 0.00 0.00 0.01 0.00
5.0: 0.01 0.00 0.00 0.00 0.00
5.2: 0.19 0.00 0.00 0.00 0.01

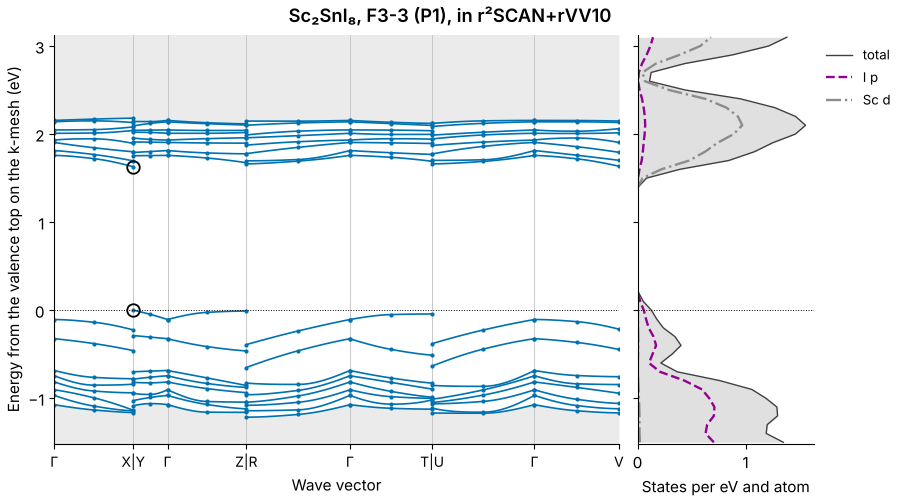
Bands and density of states of F3-3, in its cell of 22 atoms. The gap is 1.63 eV and indirect. The valence top lies at Y with most weight on I p, and the conduction bottom at X with most on Sc d. Dots are calculated levels and lines join them in order of energy; only 16 bands round the valence top were kept, and any others lie in the grey areas. Rings mark the band edges.

S1148, an ordered state, has 22 atoms in the cell that was calculated.
Relaxed:
P-1; a 8.008, b 10.220, c 11.297, α 75.5, β 85.7, γ 76.2
Sc 2i 0.429 0.556 0.793
Sc 2i 0.063 0.938 0.680
Sn 2i 0.810 0.195 0.917
I 2i 0.287 0.964 0.249
I 2i 0.060 0.185 0.491
I 2i 0.784 0.467 0.731
I 2i 0.417 0.819 0.622
I 2i 0.313 0.429 0.646
I 2i 0.189 0.070 0.843
I 2i 0.925 0.321 0.131
I 2i 0.563 0.677 0.989
Sc has 6 I at 2.69–3.15 Å; Sn has 6 I at 3.01–3.32 Å.
By those neighbours, the Sc polyhedra share edges with one another and form chains; the Sn polyhedra share edges with one another and form isolated groups. All the bonds between cations and anions together form sheets.
Volume 39.52 Å³/atom. Energy +23.8 meV/atom above DFT's lowest, where the learned potential had +26.2 above its own lowest of these.
On the final k-mesh, 3×3×2, the largest force is 0.010 eV/Å.
The gap is 1.98 eV, and the smallest direct one 2.01 eV.
The valence top lies at 0.5 of the way from Γ to Z, and is, by the weights at the k-mesh's own edge, 76% I p, 17% Sn s and 5% Sc d. Its inverse masses along x, y and z are 0.47, 1.30 and 0.15 per electron mass.
The conduction bottom lies at T, and is, by the weights at the k-mesh's own edge, 87% Sc d, 8% I p and 3% I d. Its inverse masses along x, y and z are 0.01, 0.14 and 0.27 per electron mass.
The relaxation and the bands in r²SCAN+rVV10 took 3867 s on 16 CPU cores (Intel(R) Xeon(R) Processor @ 2.80GHz).
In our DFT code, on that code's own k-mesh, r²SCAN without rVV10 gives a gap of 1.99 eV and the hybrid with 19.1% exact exchange 3.13 eV. That share is 1/ε∞, with ε∞ = 5.22 from r²SCAN's linear response for F1-1, since this one's own ε∞ wasn't calculated. Adding the shift gives 3.12 eV.

S169, an ordered state, has 44 atoms in the cell that was calculated.
Relaxed:
P1; a 7.323, b 15.240, c 17.253, α 64.9, β 90.0, γ 85.4
Sc 0.215 0.499 0.087
Sc 0.959 0.999 0.520
Sc 0.462 0.999 0.918
Sc 0.463 0.996 0.160
Sc 0.716 0.498 0.723
Sc 0.715 0.498 0.215
Sc 0.214 0.499 0.851
Sc 0.961 0.995 0.280
Sn 0.218 0.495 0.588
Sn 0.961 0.002 0.792
Sn 0.216 0.497 0.352
Sn 0.459 0.002 0.644
I 0.370 0.622 0.158
I 0.789 0.130 0.587
I 0.838 0.622 0.284
I 0.292 0.131 0.754
I 0.157 0.876 0.209
I 0.059 0.373 0.783
I 0.658 0.874 0.320
I 0.558 0.381 0.889
I 0.086 0.374 0.016
I 0.130 0.875 0.447
I 0.262 0.119 0.474
I 0.872 0.617 0.050
I 0.765 0.119 0.874
I 0.359 0.631 0.420
I 0.597 0.372 0.655
I 0.635 0.877 0.083
I 0.558 0.382 0.137
I 0.656 0.878 0.570
I 0.084 0.359 0.521
I 0.159 0.878 0.960
I 0.289 0.119 0.995
I 0.841 0.622 0.562
I 0.786 0.117 0.354
I 0.339 0.624 0.922
I 0.129 0.872 0.686
I 0.060 0.374 0.250
I 0.870 0.616 0.800
I 0.266 0.116 0.231
I 0.371 0.621 0.688
I 0.765 0.118 0.120
I 0.633 0.871 0.848
I 0.592 0.372 0.375
Sc has 6 I at 2.82–2.95 Å; Sn has 6 I at 2.98–3.42 Å.
By those neighbours, the Sc polyhedra share edges with one another and form chains; the Sn polyhedra share edges with one another and form isolated groups and chains. All the bonds between cations and anions together form sheets.
Volume 39.48 Å³/atom. Energy +10.3 meV/atom above DFT's lowest, where the learned potential had +10.3 above its own lowest of these.
On the final k-mesh, 3×2×2, the largest force is 0.031 eV/Å.
The gap is 1.60 eV, and the smallest direct one 1.64 eV.
The valence top lies at k = (0.000, 0.500, 0.000) in the calculated cell's axes, and is, by the weights at the k-mesh's own edge, 72% I p, 20% Sn s and 5% Sc d. Its inverse masses along x, y and z are 1.17, 0.23 and 0.39 per electron mass.
The conduction bottom lies at k = (0.333, 0.000, 0.500) in the calculated cell's axes, and is, by the weights at the k-mesh's own edge, 89% Sc d, 6% I p and 3% I d. Its inverse masses along x, y and z are -0.02, 0.03 and 0.24 per electron mass.
The relaxation and the bands in r²SCAN+rVV10 took 8522 s on 16 CPU cores (AMD EPYC).
In our DFT code, on that code's own k-mesh, r²SCAN without rVV10 gives a gap of 1.62 eV and the hybrid with 19.1% exact exchange 2.74 eV. That share is 1/ε∞, with ε∞ = 5.22 from r²SCAN's linear response for F1-1, since this one's own ε∞ wasn't calculated. Adding the shift gives 2.71 eV.

S174, an ordered state, has 22 atoms in the cell that was calculated.
Relaxed:
Pc; a 8.778, b 7.260, c 13.691, α 90.0, β 90.3, γ 90.0
Sc 2a 0.250 0.825 0.516
Sc 2a 0.510 0.325 0.517
Sn 2a 0.781 0.825 0.516
I 2a 0.740 0.464 0.392
I 2a 0.029 0.975 0.386
I 2a 0.737 0.181 0.644
I 2a 0.492 0.652 0.639
I 2a 0.272 0.500 0.397
I 2a 0.491 0.000 0.393
I 2a 0.032 0.330 0.144
I 2a 0.269 0.846 0.133
Sc has 6 I at 2.84–2.99 Å; Sn has 6 I at 3.02–3.30 Å.
By those neighbours, the Sc polyhedra share edges with one another and form chains; no two Sn share an anion. All the bonds between cations and anions together form sheets.
Volume 39.66 Å³/atom. Energy +10.4 meV/atom above DFT's lowest, where the learned potential had +10.6 above its own lowest of these.
On the final k-mesh, 3×3×2, the largest force is 0.032 eV/Å.
The gap is 1.86 eV, and the smallest direct one 1.94 eV.
The valence top lies at Y_2, and is, by the weights at the k-mesh's own edge, 73% I p, 19% Sn s and 6% Sc d. Its inverse masses along x, y and z are 2.14, 1.29 and 0.60 per electron mass.
The conduction bottom lies at Z, and is, by the weights at the k-mesh's own edge, 89% Sc d, 6% I p and 3% I d. Its inverse masses along x, y and z are 0.09, 0.32 and 0.12 per electron mass.
The relaxation and the bands in r²SCAN+rVV10 took 1841 s on 16 CPU cores (AMD EPYC).
In our DFT code, on that code's own k-mesh, r²SCAN without rVV10 gives a gap of 1.88 eV and the hybrid with 19.1% exact exchange 2.99 eV. That share is 1/ε∞, with ε∞ = 5.22 from r²SCAN's linear response for F1-1, since this one's own ε∞ wasn't calculated. Adding the shift gives 2.97 eV.

S19, an ordered state, has 22 atoms in the cell that was calculated.
Its relaxation, from the learned potential's structure, with the volume in Å³/atom, the pressure in GPa, the largest force in eV/Å and the energy in meV/atom above the last step's:
38.333 +0.71 0.118 +2.05
39.104 +0.42 0.116 +0.88
39.396 -0.01 0.012 0.00
Relaxed:
P-1; a 7.392, b 8.067, c 14.567, α 86.3, β 89.9, γ 89.7
Sc 2i 0.251 0.941 0.440
Sc 2i 0.248 0.697 0.198
Sn 2i 0.751 0.580 0.072
I 2i 0.093 0.387 0.147
I 2i 0.430 0.489 0.746
I 2i 0.392 0.771 0.015
I 2i 0.101 0.636 0.381
I 2i 0.930 0.884 0.139
I 2i 0.927 0.127 0.385
I 2i 0.426 0.238 0.496
I 2i 0.596 0.001 0.742
Sc has 6 I at 2.88–2.91 Å; Sn has 6 I at 2.99–3.39 Å.
By those neighbours, the Sc polyhedra share edges with one another and form chains; the Sn polyhedra share edges with one another and form chains. All the bonds between cations and anions together form sheets.

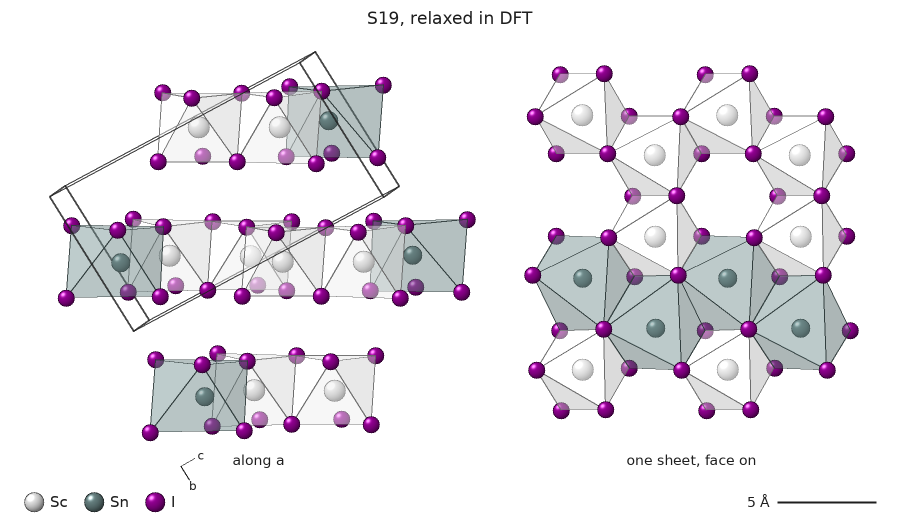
S19, relaxed in DFT, seen along a (left) and as one sheet, face on (right), with its conventional cell outlined. Polyhedra are drawn round Sc and Sn.

Volume 39.40 Å³/atom. Energy +1.7 meV/atom above DFT's lowest, where the learned potential had +2.2 above its own lowest of these.
On the final k-mesh, 3×3×2, the largest force is 0.019 eV/Å.
The gap is 1.83 eV, and the smallest direct one 1.92 eV.
The valence top lies at Y, and is, by the weights at the k-mesh's own edge, 77% I p, 17% Sn s and 4% Sc d. Its inverse masses along x, y and z are 0.44, 0.76 and 1.88 per electron mass.
The conduction bottom lies at X, and is, by the weights at the k-mesh's own edge, 90% Sc d, 6% I p and 3% I d. Its inverse masses along x, y and z are 0.39, 0.09 and 0.04 per electron mass.
The relaxation and the bands in r²SCAN+rVV10 took 2923 s on 16 CPU cores (Intel(R) Xeon(R) Processor).
In our DFT code, on that code's own k-mesh, r²SCAN without rVV10 gives a gap of 2.01 eV and the hybrid with 19.1% exact exchange 3.16 eV. That share is 1/ε∞, with ε∞ = 5.22 from r²SCAN's linear response for F1-1, since this one's own ε∞ wasn't calculated. Adding the shift gives 2.98 eV.
The bands nearest the valence top, in eV from it:
Γ: -0.93 -0.89 -0.87 -0.77 -0.76 -0.60 -0.35 -0.19 1.94 1.96 2.03 2.11 2.12 2.22 2.22 2.27
X: -1.04 -1.02 -0.90 -0.89 -0.82 -0.81 -0.41 -0.37 1.83 1.85 2.00 2.03 2.16 2.20 2.26 2.27
Y: -0.95 -0.94 -0.85 -0.80 -0.79 -0.66 -0.36 0.00 1.92 1.93 2.04 2.13 2.18 2.21 2.22 2.27
Z: -1.07 -1.07 -1.00 -0.92 -0.87 -0.82 -0.43 -0.14 1.87 1.93 2.06 2.14 2.22 2.23 2.25 2.30
R: -1.20 -1.07 -1.03 -0.99 -0.85 -0.84 -0.42 -0.40 1.88 1.88 2.01 2.01 2.18 2.20 2.28 2.28
T: -1.08 -0.94 -0.94 -0.91 -0.88 -0.85 -0.47 -0.22 1.89 1.95 2.05 2.09 2.14 2.21 2.28 2.35
U: -1.14 -1.14 -1.04 -0.96 -0.90 -0.87 -0.41 -0.39 1.87 1.87 2.02 2.05 2.19 2.21 2.24 2.24
V: -1.07 -1.02 -1.01 -0.89 -0.80 -0.79 -0.44 -0.33 1.83 1.84 2.01 2.06 2.17 2.18 2.22 2.24
0.5 of the way from Γ to X: -1.05 -0.94 -0.93 -0.90 -0.81 -0.66 -0.34 -0.18 1.88 1.92 2.03 2.04 2.15 2.21 2.23 2.25
0.5 of the way from Y to Γ: -0.93 -0.91 -0.86 -0.82 -0.78 -0.63 -0.36 -0.08 1.92 1.96 2.02 2.12 2.15 2.22 2.22 2.26
0.5 of the way from Γ to Z: -1.04 -1.01 -0.94 -0.84 -0.82 -0.77 -0.40 -0.13 1.88 1.96 2.05 2.12 2.17 2.21 2.26 2.29
0.5 of the way from R to Γ: -1.10 -1.01 -0.99 -0.93 -0.87 -0.77 -0.40 -0.16 1.87 1.96 2.00 2.09 2.15 2.21 2.24 2.29
0.5 of the way from Γ to T: -1.05 -1.00 -0.94 -0.91 -0.82 -0.73 -0.39 -0.07 1.88 1.93 2.05 2.13 2.21 2.23 2.25 2.27
0.5 of the way from U to Γ: -1.11 -1.02 -1.00 -0.88 -0.86 -0.80 -0.40 -0.18 1.86 1.96 2.02 2.09 2.15 2.20 2.23 2.29
0.5 of the way from Γ to V: -1.04 -1.00 -0.91 -0.86 -0.80 -0.68 -0.35 -0.14 1.90 1.92 2.00 2.06 2.13 2.20 2.23 2.27
The density of states per eV and atom, smeared by 0.1 eV, against the energy in eV from the valence top. An orbital's share counts only what lies in the atoms' spheres. Energies with no states are left out. Columns: total, Sc d, Sn s, Sn p, I p.
-6.8: 0.12 0.00 0.04 0.00 0.01
-6.6: 0.67 0.00 0.21 0.00 0.07
-6.4: 0.12 0.00 0.04 0.00 0.01
-4.2: 0.01 0.00 0.00 0.00 0.00
-4.0: 0.37 0.00 0.00 0.00 0.14
-3.8: 0.95 0.01 0.00 0.02 0.36
-3.6: 1.13 0.01 0.00 0.03 0.43
-3.4: 1.17 0.01 0.00 0.03 0.46
-3.2: 1.09 0.02 0.00 0.02 0.45
-3.0: 1.09 0.02 0.00 0.02 0.46
-2.8: 1.20 0.03 0.00 0.02 0.51
-2.6: 1.33 0.05 0.00 0.02 0.58
-2.4: 1.49 0.08 0.00 0.02 0.67
-2.2: 1.57 0.09 0.00 0.01 0.73
-2.0: 1.51 0.06 0.00 0.01 0.73
-1.8: 1.54 0.04 0.00 0.01 0.77
-1.6: 1.45 0.03 0.00 0.01 0.74
-1.4: 1.25 0.02 0.00 0.01 0.66
-1.2: 1.16 0.02 0.00 0.00 0.62
-1.0: 1.47 0.02 0.00 0.00 0.81
-0.8: 0.99 0.01 0.00 0.00 0.56
-0.6: 0.19 0.00 0.01 0.00 0.11
-0.4: 0.43 0.01 0.05 0.01 0.19
-0.2: 0.35 0.01 0.04 0.00 0.16
0.0: 0.06 0.00 0.01 0.00 0.03
1.6: 0.01 0.01 0.00 0.00 0.00
1.8: 0.50 0.28 0.00 0.00 0.02
2.0: 1.22 0.71 0.00 0.01 0.06
2.2: 1.83 1.12 0.00 0.02 0.08
2.4: 1.61 1.04 0.00 0.01 0.07
2.6: 0.28 0.19 0.00 0.00 0.01
2.8: 0.05 0.02 0.00 0.01 0.00
3.0: 0.60 0.24 0.00 0.06 0.05
3.2: 1.56 0.74 0.00 0.11 0.16
3.4: 1.79 0.80 0.00 0.16 0.21
3.6: 1.18 0.32 0.00 0.22 0.17
3.8: 0.92 0.12 0.00 0.25 0.15
4.0: 0.27 0.03 0.00 0.08 0.05
5.0: 0.01 0.00 0.00 0.00 0.00
5.2: 0.03 0.00 0.00 0.00 0.00

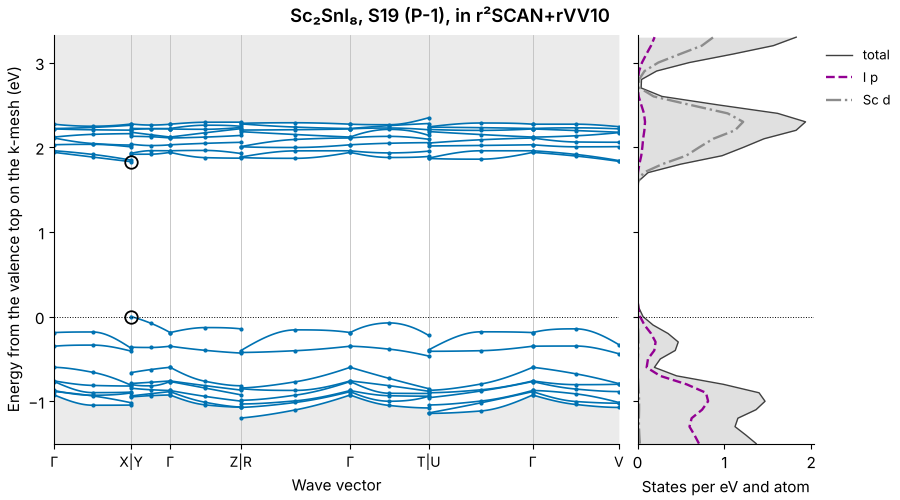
Bands and density of states of S19, in its cell of 22 atoms. The gap is 1.83 eV and indirect. The valence top lies at Y with most weight on I p, and the conduction bottom at X with most on Sc d. Dots are calculated levels and lines join them in order of energy; only 16 bands round the valence top were kept, and any others lie in the grey areas. Rings mark the band edges.

S191, an ordered state, has 22 atoms in the cell that was calculated.
Relaxed:
P2/c; a 7.252, b 8.790, c 13.932, α 90.0, β 100.1, γ 90.0
Sc 2f 0.500 0.126 0.750
Sc 2e 0.000 0.867 0.750
Sn 2e 0.000 0.398 0.750
I 4g 0.868 0.892 0.373
I 4g 0.599 0.646 0.124
I 4g 0.367 0.888 0.868
I 4g 0.890 0.352 0.379
Sc has 6 I at 2.84–2.98 Å; Sn has 6 I at 3.03–3.30 Å.
By those neighbours, the Sc polyhedra share edges with one another and form chains; no two Sn share an anion. All the bonds between cations and anions together form sheets.
Volume 39.74 Å³/atom. Energy +11.4 meV/atom above DFT's lowest, where the learned potential had +11.0 above its own lowest of these.
On the final k-mesh, 3×3×2, the largest force is 0.027 eV/Å.
The gap is 1.80 eV, and the smallest direct one 1.87 eV.
The valence top lies at Z, and is, by the weights at the k-mesh's own edge, 72% I p, 19% Sn s and 6% Sc d. Its inverse masses along x, y and z are 1.11, 2.59 and 0.61 per electron mass.
The conduction bottom lies at Y_2, and is, by the weights at the k-mesh's own edge, 90% Sc d, 7% I p and 3% I d. Its inverse masses along x, y and z are 0.55, 0.13 and -0.39 per electron mass.
The relaxation and the bands in r²SCAN+rVV10 took 3841 s on 16 CPU cores (Intel(R) Xeon(R) Processor @ 2.80GHz).
In our DFT code, on that code's own k-mesh, r²SCAN without rVV10 gives a gap of 1.84 eV and the hybrid with 19.1% exact exchange 2.96 eV. That share is 1/ε∞, with ε∞ = 5.22 from r²SCAN's linear response for F1-1, since this one's own ε∞ wasn't calculated. Adding the shift gives 2.92 eV.

S36, an ordered state, has 44 atoms in the cell that was calculated.
Its relaxation, from the learned potential's structure, with the volume in Å³/atom, the pressure in GPa, the largest force in eV/Å and the energy in meV/atom above the last step's:
38.448 +0.70 0.117 +1.91
39.222 +0.28 0.133 +0.85
39.304 0.00 0.034 -0.01
39.515 -0.16 0.021 -0.07
39.483 -0.04 0.012 -0.07
39.537 0.00 0.013 -0.07
40.196 -0.14 0.057 +0.61
39.738 -0.07 0.008 0.00
Relaxed:
P-1; a 7.394, b 14.466, c 17.117, α 107.3, β 90.1, γ 90.1
Sc 2i 0.001 0.250 0.310
Sc 2i 0.006 0.250 0.552
Sc 2i 0.500 0.250 0.190
Sc 2i 0.495 0.250 0.948
Sn 2i 0.503 0.254 0.677
Sn 2i 0.997 0.246 0.823
I 2i 0.660 0.622 0.136
I 2i 0.679 0.130 0.275
I 2i 0.325 0.369 0.337
I 2i 0.153 0.128 0.400
I 2i 0.822 0.370 0.225
I 2i 0.184 0.630 0.026
I 2i 0.641 0.121 0.798
I 2i 0.176 0.131 0.164
I 2i 0.176 0.129 0.919
I 2i 0.860 0.379 0.702
I 2i 0.652 0.130 0.039
I 2i 0.348 0.372 0.100
I 2i 0.160 0.122 0.637
I 2i 0.315 0.870 0.473
I 2i 0.675 0.629 0.419
I 2i 0.151 0.630 0.538
Sc has 6 I at 2.88–2.90 Å; Sn has 6 I at 2.99–3.38 Å.
By those neighbours, the Sc polyhedra share edges with one another and form chains; the Sn polyhedra share edges with one another and form chains. All the bonds between cations and anions together form sheets.

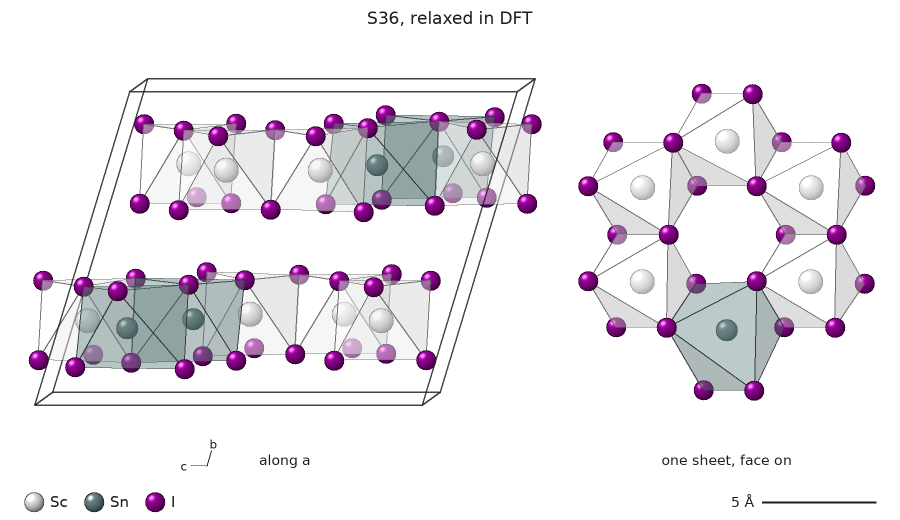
S36, relaxed in DFT, seen along a (left) and as one sheet, face on (right), with its conventional cell outlined. Polyhedra are drawn round Sc and Sn.

Volume 39.74 Å³/atom. Energy +3.0 meV/atom above DFT's lowest, where the learned potential had +3.6 above its own lowest of these.
On the final k-mesh, 3×2×2, the largest force is 0.023 eV/Å.
The gap is 1.87 eV, and the smallest direct one 1.91 eV.
The valence top lies at k = (0.000, 0.500, 0.500) in the calculated cell's axes, and is, by the weights at the k-mesh's own edge, 74% I p, 19% Sn s and 5% Sc d. Its inverse masses along x, y and z are 0.37, 0.22 and 1.78 per electron mass.
The conduction bottom lies at k = (0.333, 0.000, 0.500) in the calculated cell's axes, and is, by the weights at the k-mesh's own edge, 90% Sc d, 6% I p and 3% I d. Its inverse masses along x, y and z are 0.15, 0.12 and 0.25 per electron mass.
The relaxation and the bands in r²SCAN+rVV10 took 15972 s on 16 CPU cores (Intel(R) Xeon(R) Processor).
In our DFT code, on that code's own k-mesh, r²SCAN without rVV10 gives a gap of 1.97 eV and the hybrid with 19.1% exact exchange 3.10 eV. That share is 1/ε∞, with ε∞ = 5.22 from r²SCAN's linear response for F1-1, since this one's own ε∞ wasn't calculated. Adding the shift gives 3.00 eV.
The density of states per eV and atom, smeared by 0.1 eV, against the energy in eV from the valence top. An orbital's share counts only what lies in the atoms' spheres. Energies with no states are left out. Columns: total, Sc d, Sn s, Sn p, I p.
-6.8: 0.06 0.00 0.02 0.00 0.01
-6.6: 0.63 0.00 0.20 0.00 0.06
-6.4: 0.22 0.00 0.07 0.00 0.02
-4.0: 0.21 0.00 0.00 0.00 0.08
-3.8: 0.86 0.01 0.00 0.02 0.33
-3.6: 1.16 0.01 0.00 0.03 0.45
-3.4: 1.11 0.01 0.00 0.03 0.44
-3.2: 1.08 0.02 0.00 0.02 0.44
-3.0: 1.15 0.02 0.00 0.02 0.48
-2.8: 1.23 0.03 0.00 0.02 0.52
-2.6: 1.31 0.05 0.00 0.02 0.57
-2.4: 1.37 0.08 0.00 0.02 0.61
-2.2: 1.63 0.10 0.00 0.01 0.75
-2.0: 1.59 0.07 0.00 0.01 0.76
-1.8: 1.52 0.04 0.00 0.01 0.75
-1.6: 1.49 0.03 0.00 0.01 0.76
-1.4: 1.36 0.02 0.00 0.01 0.71
-1.2: 1.02 0.01 0.00 0.00 0.55
-1.0: 1.40 0.02 0.00 0.00 0.77
-0.8: 1.16 0.01 0.00 0.00 0.66
-0.6: 0.29 0.00 0.00 0.00 0.16
-0.4: 0.38 0.01 0.04 0.01 0.17
-0.2: 0.38 0.01 0.04 0.00 0.17
0.0: 0.11 0.00 0.01 0.00 0.05
1.6: 0.01 0.00 0.00 0.00 0.00
1.8: 0.36 0.21 0.00 0.00 0.02
2.0: 1.20 0.69 0.00 0.01 0.05
2.2: 1.71 1.04 0.00 0.01 0.07
2.4: 1.72 1.10 0.00 0.01 0.08
2.6: 0.45 0.29 0.00 0.00 0.02
2.8: 0.03 0.01 0.00 0.00 0.00
3.0: 0.51 0.20 0.00 0.05 0.04
3.2: 1.45 0.69 0.00 0.10 0.14
3.4: 1.77 0.83 0.00 0.14 0.20
3.6: 1.24 0.37 0.00 0.21 0.18

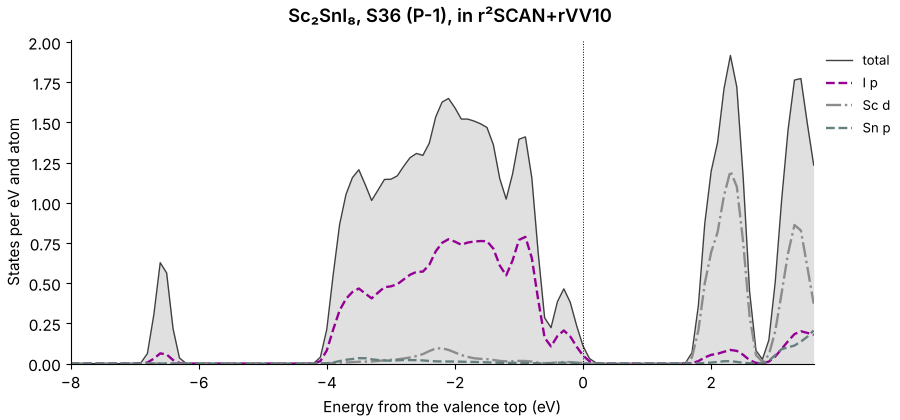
Density of states of S36, smeared by 0.1 eV. The gap on the k-mesh is 1.87 eV. The valence top has most weight on I p, and the conduction bottom on Sc d. No bands along a path were calculated for this cell of 44 atoms.

S37, an ordered state, has 22 atoms in the cell that was calculated.
Its relaxation, from the learned potential's structure, with the volume in Å³/atom, the pressure in GPa, the largest force in eV/Å and the energy in meV/atom above the last step's:
38.449 +0.71 0.120 +2.18
39.223 +0.43 0.122 +1.04
39.508 -0.01 0.011 0.00
Relaxed:
P-1; a 6.898, b 7.372, c 17.095, α 90.0, β 90.0, γ 89.2
Sc 2i 0.000 0.250 0.441
Sc 2i 0.000 0.250 0.199
Sn 2i 0.001 0.750 0.075
I 2i 0.241 0.569 0.199
I 2i 0.760 0.929 0.444
I 2i 0.257 0.097 0.080
I 2i 0.757 0.406 0.320
I 2i 0.744 0.404 0.081
I 2i 0.759 0.932 0.198
I 2i 0.240 0.571 0.444
I 2i 0.757 0.906 0.680
Sc has 6 I at 2.88–2.91 Å; Sn has 6 I at 3.00–3.37 Å.
By those neighbours, the Sc polyhedra share edges with one another and form chains; the Sn polyhedra share edges with one another and form chains. All the bonds between cations and anions together form sheets.

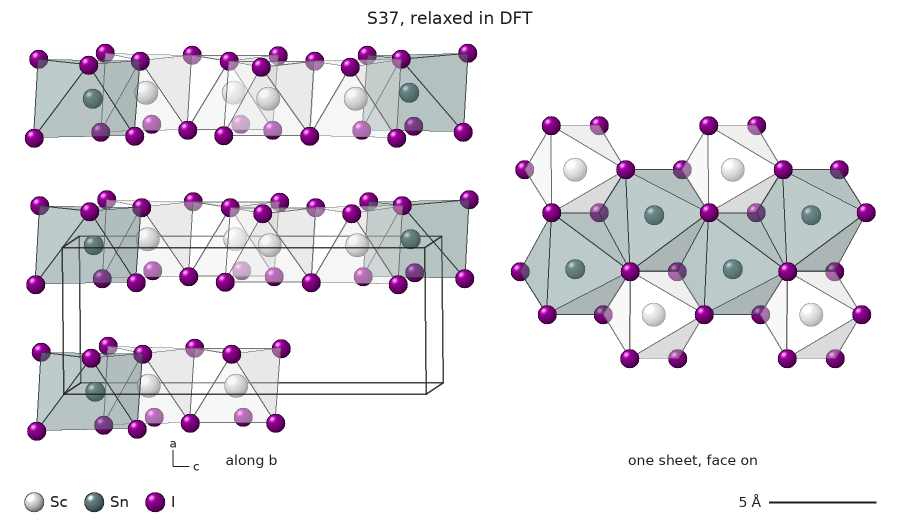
S37, relaxed in DFT, seen along b (left) and as one sheet, face on (right), with its conventional cell outlined. Polyhedra are drawn round Sc and Sn.

Volume 39.51 Å³/atom. Energy +3.3 meV/atom above DFT's lowest, where the learned potential had +3.9 above its own lowest of these.
On the final k-mesh, 4×3×2, the largest force is 0.030 eV/Å.
The gap is 1.82 eV, and the smallest direct one 1.87 eV.
The valence top lies at U, and is, by the weights at the k-mesh's own edge, 74% I p, 19% Sn s and 5% Sc d. Its inverse masses along x, y and z are 0.53, 1.20 and 1.32 per electron mass.
The conduction bottom lies at V, and is, by the weights at the k-mesh's own edge, 90% Sc d, 6% I p and 3% I d, 2-fold degenerate or nearly so. Its inverse masses along x, y and z, as a mean over those bands, are 0.13, 0.60 and 0.09 per electron mass.
The relaxation and the bands in r²SCAN+rVV10 took 2494 s on 16 CPU cores (AMD EPYC).
In our DFT code, on that code's own k-mesh, r²SCAN without rVV10 gives a gap of 1.98 eV and the hybrid with 19.1% exact exchange 3.10 eV. That share is 1/ε∞, with ε∞ = 5.22 from r²SCAN's linear response for F1-1, since this one's own ε∞ wasn't calculated. Adding the shift gives 2.94 eV.
The bands nearest the valence top, in eV from it:
Γ: -0.96 -0.83 -0.77 -0.75 -0.71 -0.59 -0.58 -0.34 1.88 1.90 2.01 2.06 2.13 2.22 2.23 2.27
X: -1.15 -0.89 -0.83 -0.77 -0.69 -0.59 -0.58 -0.15 1.83 1.90 1.99 2.14 2.14 2.21 2.21 2.28
Y: -1.00 -1.00 -0.93 -0.93 -0.73 -0.73 -0.41 -0.40 1.82 1.82 1.98 1.98 2.18 2.18 2.29 2.29
Z: -1.02 -0.97 -0.89 -0.85 -0.85 -0.80 -0.33 -0.08 1.89 1.96 2.00 2.08 2.11 2.15 2.18 2.25
R: -1.10 -1.10 -1.03 -1.03 -1.01 -1.01 -0.44 -0.44 1.85 1.85 1.99 1.99 2.13 2.13 2.18 2.18
T: -1.13 -1.13 -1.03 -1.03 -0.97 -0.97 -0.46 -0.46 1.85 1.85 1.97 1.97 2.13 2.13 2.20 2.20
U: -1.11 -0.99 -0.92 -0.86 -0.84 -0.81 -0.29 0.00 1.87 1.90 2.04 2.08 2.16 2.18 2.21 2.25
V: -1.01 -1.01 -1.00 -1.00 -0.71 -0.71 -0.40 -0.40 1.81 1.82 1.99 1.99 2.21 2.21 2.22 2.22
0.5 of the way from Γ to X: -0.98 -0.93 -0.79 -0.76 -0.70 -0.59 -0.59 -0.23 1.85 1.92 1.98 2.11 2.13 2.21 2.22 2.27
0.5 of the way from Y to Γ: -1.14 -0.95 -0.84 -0.81 -0.79 -0.62 -0.52 -0.22 1.87 1.87 2.01 2.01 2.14 2.21 2.22 2.28
0.5 of the way from Γ to Z: -1.00 -0.99 -0.86 -0.84 -0.82 -0.78 -0.46 -0.19 1.89 1.94 2.01 2.08 2.11 2.18 2.21 2.29
0.5 of the way from R to Γ: -1.10 -0.99 -0.93 -0.89 -0.83 -0.80 -0.33 -0.14 1.88 1.94 1.99 2.01 2.13 2.18 2.22 2.24
0.5 of the way from Γ to T: -1.11 -0.99 -0.89 -0.87 -0.84 -0.80 -0.35 -0.16 1.91 1.91 1.99 2.02 2.13 2.18 2.21 2.24
0.5 of the way from U to Γ: -1.05 -0.97 -0.93 -0.86 -0.83 -0.78 -0.44 -0.13 1.86 1.94 2.00 2.11 2.14 2.19 2.21 2.27
0.5 of the way from Γ to V: -1.15 -0.94 -0.88 -0.83 -0.75 -0.63 -0.51 -0.20 1.84 1.90 1.97 2.04 2.13 2.19 2.24 2.27
The density of states per eV and atom, smeared by 0.1 eV, against the energy in eV from the valence top. An orbital's share counts only what lies in the atoms' spheres. Energies with no states are left out. Columns: total, Sc d, Sn s, Sn p, I p.
-6.8: 0.21 0.00 0.07 0.00 0.02
-6.6: 0.63 0.00 0.20 0.00 0.06
-6.4: 0.07 0.00 0.02 0.00 0.01
-4.2: 0.02 0.00 0.00 0.00 0.01
-4.0: 0.42 0.00 0.00 0.01 0.16
-3.8: 0.99 0.01 0.00 0.02 0.38
-3.6: 1.17 0.01 0.00 0.03 0.45
-3.4: 1.12 0.01 0.00 0.03 0.44
-3.2: 1.06 0.02 0.00 0.02 0.43
-3.0: 1.15 0.02 0.00 0.02 0.48
-2.8: 1.21 0.03 0.00 0.02 0.52
-2.6: 1.35 0.05 0.00 0.02 0.60
-2.4: 1.43 0.08 0.00 0.01 0.65
-2.2: 1.73 0.10 0.00 0.01 0.81
-2.0: 1.47 0.06 0.00 0.01 0.71
-1.8: 1.56 0.04 0.00 0.01 0.78
-1.6: 1.48 0.03 0.00 0.01 0.76
-1.4: 1.29 0.02 0.00 0.01 0.68
-1.2: 0.95 0.01 0.00 0.00 0.51
-1.0: 1.29 0.02 0.00 0.00 0.71
-0.8: 1.03 0.01 0.00 0.00 0.59
-0.6: 0.30 0.00 0.01 0.00 0.16
-0.4: 0.44 0.01 0.05 0.01 0.20
-0.2: 0.28 0.01 0.03 0.00 0.12
0.0: 0.06 0.00 0.01 0.00 0.03
1.6: 0.02 0.01 0.00 0.00 0.00
1.8: 0.64 0.37 0.00 0.00 0.03
2.0: 1.29 0.75 0.00 0.01 0.06
2.2: 1.79 1.11 0.00 0.01 0.08
2.4: 1.45 0.94 0.00 0.01 0.07
2.6: 0.27 0.18 0.00 0.00 0.01
2.8: 0.10 0.03 0.00 0.01 0.01
3.0: 0.81 0.33 0.00 0.08 0.07
3.2: 1.59 0.76 0.00 0.11 0.16
3.4: 1.65 0.72 0.00 0.16 0.20
3.6: 1.18 0.31 0.00 0.22 0.18
3.8: 0.71 0.08 0.00 0.20 0.12
4.0: 0.28 0.02 0.00 0.09 0.05
4.2: 0.04 0.00 0.00 0.01 0.01
4.8: 0.01 0.00 0.00 0.00 0.00
5.0: 0.02 0.00 0.00 0.00 0.00

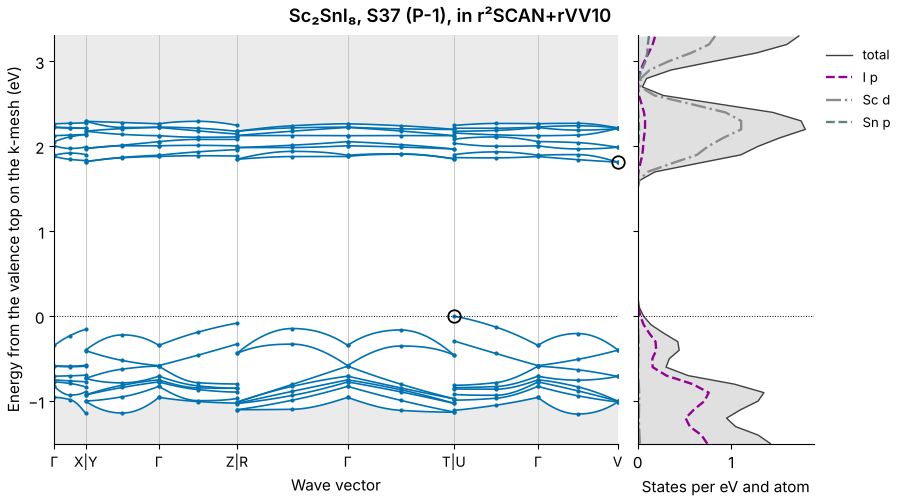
Bands and density of states of S37, in its cell of 22 atoms. The gap is 1.82 eV and indirect. The valence top lies at U with most weight on I p, and the conduction bottom at V with most on Sc d. Dots are calculated levels and lines join them in order of energy; only 16 bands round the valence top were kept, and any others lie in the grey areas. Rings mark the band edges.

S7, an ordered state, has 44 atoms in the cell that was calculated.
Its relaxation, from the learned potential's structure, with the volume in Å³/atom, the pressure in GPa, the largest force in eV/Å and the energy in meV/atom above the last step's:
38.400 +0.71 0.120 +2.11
39.173 +0.43 0.114 +0.90
39.506 -0.01 0.010 0.00
Relaxed:
P-1; a 7.389, b 15.218, c 17.132, α 64.9, β 90.0, γ 85.8
Sc 2i 0.962 0.250 0.284
Sc 2i 0.957 0.248 0.042
Sc 2i 0.463 0.250 0.403
Sc 2i 0.464 0.248 0.646
Sn 2i 0.458 0.249 0.918
Sn 2i 0.962 0.245 0.770
I 2i 0.403 0.624 0.285
I 2i 0.303 0.130 0.333
I 2i 0.623 0.372 0.243
I 2i 0.826 0.128 0.210
I 2i 0.123 0.372 0.352
I 2i 0.875 0.630 0.397
I 2i 0.335 0.118 0.811
I 2i 0.804 0.130 0.445
I 2i 0.802 0.126 0.691
I 2i 0.087 0.376 0.876
I 2i 0.328 0.128 0.570
I 2i 0.597 0.370 0.480
I 2i 0.823 0.118 0.975
I 2i 0.706 0.874 0.914
I 2i 0.380 0.630 0.006
I 2i 0.905 0.631 0.884
Sc has 6 I at 2.88–2.91 Å; Sn has 6 I at 2.99–3.41 Å.
By those neighbours, the Sc polyhedra share edges with one another and form chains; the Sn polyhedra share edges with one another and form chains. All the bonds between cations and anions together form sheets.

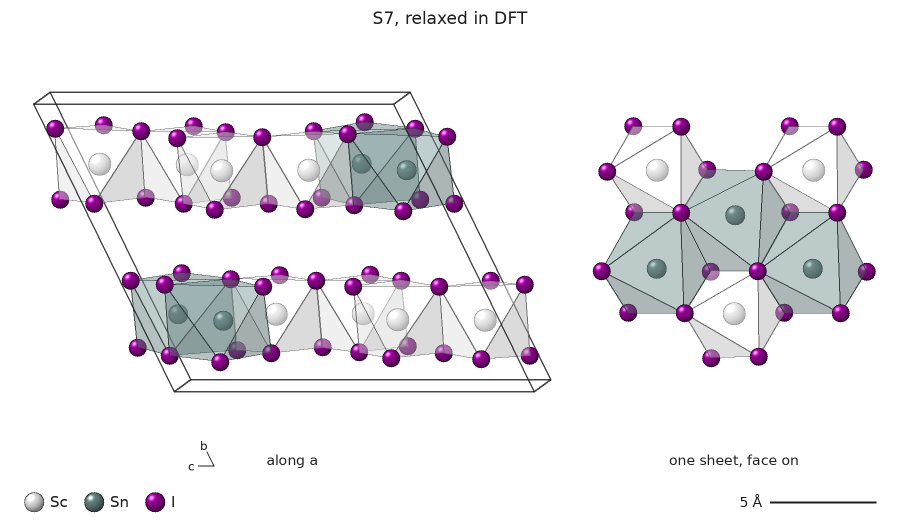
S7, relaxed in DFT, seen along a (left) and as one sheet, face on (right), with its conventional cell outlined. Polyhedra are drawn round Sc and Sn.

Volume 39.51 Å³/atom. Energy +1.9 meV/atom above DFT's lowest, where the learned potential had +1.7 above its own lowest of these.
On the final k-mesh, 3×2×2, the largest force is 0.028 eV/Å.
The gap is 1.90 eV, and the smallest direct one 1.92 eV.
The valence top lies at k = (0.000, 0.000, 0.500) in the calculated cell's axes, and is, by the weights at the k-mesh's own edge, 77% I p, 17% Sn s and 4% Sc d. Its inverse masses along x, y and z are -0.35, 0.39 and 1.31 per electron mass.
The conduction bottom lies at k = (0.333, 0.500, 0.000) in the calculated cell's axes, and is, by the weights at the k-mesh's own edge, 90% Sc d, 6% I p and 3% I d, 2-fold degenerate or nearly so. Its inverse masses along x, y and z, as a mean over those bands, are 0.15, 0.20 and 0.20 per electron mass.
The relaxation and the bands in r²SCAN+rVV10 took 13154 s on 16 CPU cores (Intel(R) Xeon(R) Processor @ 2.80GHz).
In our DFT code, on that code's own k-mesh, r²SCAN without rVV10 gives a gap of 1.98 eV and the hybrid with 19.1% exact exchange 3.12 eV. That share is 1/ε∞, with ε∞ = 5.22 from r²SCAN's linear response for F1-1, since this one's own ε∞ wasn't calculated. Adding the shift gives 3.04 eV.
The density of states per eV and atom, smeared by 0.1 eV, against the energy in eV from the valence top. An orbital's share counts only what lies in the atoms' spheres. Energies with no states are left out. Columns: total, Sc d, Sn s, Sn p, I p.
-6.8: 0.04 0.00 0.01 0.00 0.00
-6.6: 0.59 0.00 0.19 0.00 0.06
-6.4: 0.27 0.00 0.09 0.00 0.03
-4.0: 0.20 0.00 0.00 0.00 0.08
-3.8: 0.82 0.01 0.00 0.01 0.31
-3.6: 1.12 0.01 0.00 0.03 0.43
-3.4: 1.15 0.01 0.00 0.03 0.45
-3.2: 1.17 0.02 0.00 0.02 0.48
-3.0: 1.09 0.02 0.00 0.02 0.46
-2.8: 1.16 0.03 0.00 0.02 0.49
-2.6: 1.16 0.04 0.00 0.02 0.50
-2.4: 1.40 0.07 0.00 0.02 0.62
-2.2: 1.66 0.10 0.00 0.01 0.76
-2.0: 1.61 0.07 0.00 0.01 0.77
-1.8: 1.47 0.04 0.00 0.01 0.73
-1.6: 1.47 0.03 0.00 0.01 0.75
-1.4: 1.39 0.03 0.00 0.01 0.73
-1.2: 1.08 0.02 0.00 0.00 0.58
-1.0: 1.53 0.02 0.00 0.01 0.84
-0.8: 1.16 0.01 0.00 0.00 0.66
-0.6: 0.27 0.00 0.00 0.00 0.15
-0.4: 0.37 0.01 0.04 0.01 0.17
-0.2: 0.39 0.01 0.04 0.00 0.17
0.0: 0.13 0.00 0.01 0.00 0.06
0.2: 0.01 0.00 0.00 0.00 0.00
1.8: 0.29 0.16 0.00 0.00 0.01
2.0: 1.12 0.65 0.00 0.01 0.05
2.2: 1.62 0.98 0.00 0.01 0.07
2.4: 1.85 1.18 0.00 0.01 0.08
2.6: 0.55 0.36 0.00 0.00 0.03
2.8: 0.02 0.01 0.00 0.00 0.00
3.0: 0.41 0.15 0.00 0.05 0.03
3.2: 1.34 0.60 0.00 0.11 0.13
3.4: 1.83 0.87 0.00 0.14 0.20
3.6: 1.31 0.42 0.00 0.20 0.18

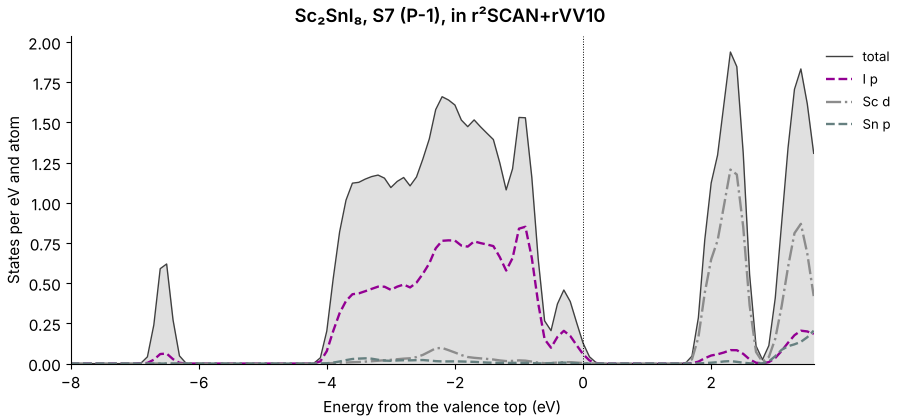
Density of states of S7, smeared by 0.1 eV. The gap on the k-mesh is 1.90 eV. The valence top has most weight on I p, and the conduction bottom on Sc d. No bands along a path were calculated for this cell of 44 atoms.

S770, an ordered state, has 22 atoms in the cell that was calculated.
Relaxed:
P2; a 6.894, b 17.115, c 7.397, α 90.0, β 90.2, γ 90.0
Sc 1a 0.000 0.439 0.000
Sc 1c 0.500 0.203 0.000
Sc 1b 0.000 0.559 0.500
Sc 1b 0.000 0.800 0.500
Sn 1d 0.500 0.080 0.500
Sn 1a 0.000 0.923 0.000
I 2e 0.739 0.202 0.321
I 2e 0.238 0.442 0.679
I 2e 0.750 0.085 0.849
I 2e 0.250 0.321 0.162
I 2e 0.252 0.917 0.654
I 2e 0.238 0.556 0.177
I 2e 0.241 0.801 0.179
I 2e 0.757 0.679 0.348
Sc has 6 I at 2.88–2.92 Å; Sn has 6 I at 2.97–3.46 Å.
By those neighbours, the Sc polyhedra share corners and edges with one another and form sheets; the Sn polyhedra share corners with one another and form sheets. All the bonds between cations and anions together form a three-dimensional network.
Volume 39.67 Å³/atom. Energy +21.8 meV/atom above DFT's lowest, where the learned potential had +21.6 above its own lowest of these.
On the final k-mesh, 4×3×2, the largest force is 0.023 eV/Å.
The gap is 1.99 eV, and the smallest direct one 2.07 eV.
The valence top lies at C_2, and is, by the weights at the k-mesh's own edge, 75% I p, 16% Sn s and 4% Sc d. Its inverse masses along x, y and z are 0.59, 0.50 and 1.33 per electron mass.
The conduction bottom lies at A, and is, by the weights at the k-mesh's own edge, 91% Sc d, 5% I p and 3% I d. Its inverse masses along x, y and z are 0.21, 0.09 and 0.30 per electron mass.
The relaxation and the bands in r²SCAN+rVV10 took 2890 s on 16 CPU cores (Intel(R) Xeon(R) Processor @ 2.80GHz).
In our DFT code, on that code's own k-mesh, r²SCAN without rVV10 gives a gap of 1.99 eV and the hybrid with 19.1% exact exchange 3.14 eV. That share is 1/ε∞, with ε∞ = 5.22 from r²SCAN's linear response for F1-1, since this one's own ε∞ wasn't calculated. Adding the shift gives 3.14 eV.
